# The electronic structure of Li5H2NO2, state by state

The nominal charges in Li5H2NO2 are Li +1, H +1, N -3 and O -2. A search with a learned interatomic potential found its low states, of which a few were chosen to stand for the rest. The states were relaxed in DFT (VASP 6.6.1, r²SCAN+rVV10, PAW, a cutoff of 600 eV, no spin-orbit coupling and no U), keeping their symmetry. They were picked by the potential's energies, as the lowest states of the close polymorphs and of some unlike ones, so some low states are left out. The relaxations used a coarser k-mesh than the final energies and bands. A structure is given by its space group, its conventional cell in Å and degrees, and one atom of each site, with its Wyckoff position and fractional coordinates. Wave vectors and meshes refer to the primitive cell that was calculated, which isn't always the one printed. An atom's neighbours are those within 1.2 times the distance of its nearest, with each distance scaled by the two atoms' covalent radii, and any within the sum of those radii.

S1, an ordered state, has 40 atoms in the cell that was calculated.
Its relaxation, from the learned potential's structure, with the volume in Å³/atom, the pressure in GPa, the largest force in eV/Å and the energy in meV/atom above the last step's:
7.850 +0.45 0.113 +0.28
7.694 +1.36 0.105 +0.63
7.848 -0.25 0.031 +0.03
7.821 -0.13 0.026 0.00
Relaxed:
C2/c; a 29.291, b 4.647, c 4.636, α 90.0, β 97.4, γ 90.0
Li 8f 0.843 0.996 0.628
Li 8f 0.579 0.500 0.315
Li 4e 0.000 0.000 0.250
Li 8f 0.843 0.504 0.113
Li 8f 0.579 0.000 0.814
Li 4e 0.000 0.500 0.750
H 8f 0.720 0.637 0.304
H 8f 0.781 0.365 0.450
N 8f 0.803 0.251 0.338
O 8f 0.539 0.250 0.532
O 8f 0.882 0.750 0.403
Li has 4 N/O at 1.98–2.04 Å; H has 1 N at 1.02 Å.
By those neighbours, the Li polyhedra share corners and edges with one another and form sheets; the H atoms share N neighbours with one another and form isolated groups. All the bonds between cations and anions together form sheets.

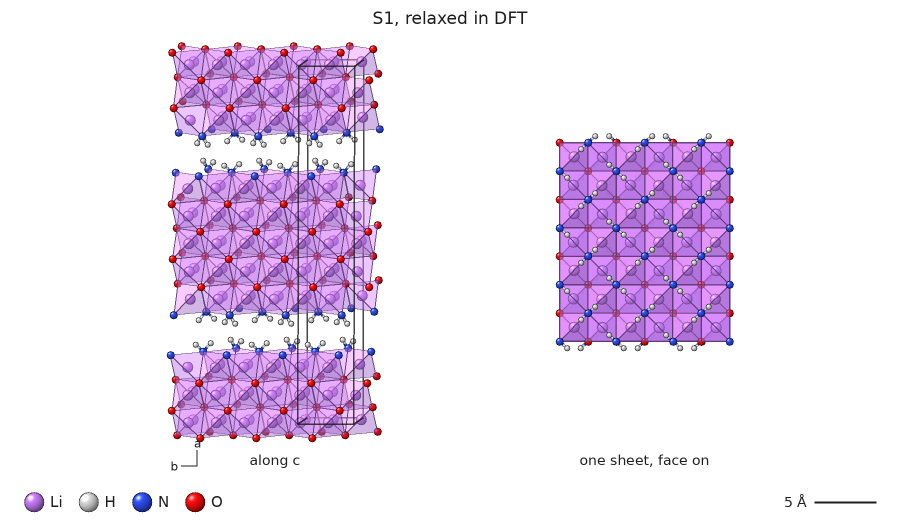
S1, relaxed in DFT, seen along c (left) and as one sheet, face on (right), with its conventional cell outlined. Polyhedra are drawn round Li.

Volume 7.82 Å³/atom. Energy 0.0 meV/atom above DFT's lowest, where the learned potential had 0.0 above its own lowest of these.
On the final k-mesh, 5×5×2, the largest force is 0.024 eV/Å.
The gap is 4.56 eV, and direct.
The valence top lies at k = (0.000, 0.000, 0.000) in the calculated cell's axes, and is 79% N p and 15% O p. Its inverse masses along x, y and z are 0.13, 0.70 and 0.46 per electron mass.
The conduction bottom lies at k = (0.000, 0.000, 0.000) in the calculated cell's axes, and is 36% N s, 31% N p, 17% H p, 8% Li s and 5% O s. Its inverse masses along x, y and z are 0.39, 1.57 and 1.52 per electron mass.
The relaxation and the bands in r²SCAN+rVV10 took 1351 s on 16 CPU cores (Intel(R) Xeon(R) Processor).
In our DFT code, on that code's own k-mesh, r²SCAN without rVV10 gives a gap of 4.64 eV and the hybrid with 36.8% exact exchange 7.63 eV. That share is 1/ε∞, with ε∞ = 2.72 from r²SCAN's linear response for this state. Adding the shift gives 7.56 eV.
The density of states per eV and atom, smeared by 0.1 eV, against the energy in eV from the valence top. An orbital's share counts only what lies in the atoms' spheres. Energies with no states are left out. Columns: total, H s, Li p, N p, O p.
-6.2: 0.13 0.04 0.00 0.05 0.00
-6.0: 0.38 0.12 0.00 0.16 0.00
-5.8: 0.30 0.10 0.00 0.13 0.00
-5.6: 0.17 0.06 0.00 0.08 0.00
-5.4: 0.01 0.00 0.00 0.00 0.00
-3.8: 0.01 0.00 0.00 0.00 0.00
-3.6: 0.19 0.02 0.00 0.07 0.01
-3.4: 0.29 0.02 0.01 0.09 0.03
-3.2: 0.27 0.02 0.01 0.09 0.03
-3.0: 0.23 0.01 0.01 0.06 0.05
-2.8: 0.25 0.01 0.01 0.03 0.09
-2.6: 0.28 0.00 0.01 0.01 0.13
-2.4: 0.31 0.00 0.01 0.01 0.15
-2.2: 0.49 0.01 0.01 0.04 0.24
-2.0: 0.57 0.00 0.01 0.02 0.31
-1.8: 0.52 0.00 0.01 0.01 0.31
-1.6: 0.83 0.00 0.02 0.02 0.50
-1.4: 0.81 0.00 0.02 0.02 0.50
-1.2: 0.66 0.00 0.01 0.02 0.42
-1.0: 0.72 0.00 0.01 0.02 0.47
-0.8: 0.42 0.00 0.01 0.02 0.27
-0.6: 0.20 0.00 0.00 0.03 0.10
-0.4: 0.50 0.00 0.01 0.22 0.08
-0.2: 0.39 0.00 0.00 0.18 0.05
0.0: 0.05 0.00 0.00 0.02 0.01
4.6: 0.01 0.00 0.00 0.00 0.00
4.8: 0.01 0.00 0.00 0.00 0.00
5.0: 0.03 0.00 0.00 0.00 0.00
5.2: 0.03 0.00 0.00 0.00 0.00
5.4: 0.02 0.00 0.00 0.00 0.00
5.6: 0.03 0.00 0.00 0.00 0.00
5.8: 0.09 0.00 0.00 0.01 0.00
6.0: 0.15 0.00 0.01 0.01 0.01
6.2: 0.11 0.00 0.01 0.00 0.01
6.4: 0.20 0.00 0.01 0.01 0.01
6.6: 0.21 0.00 0.01 0.01 0.01
6.8: 0.15 0.00 0.01 0.01 0.01
7.0: 0.24 0.00 0.01 0.01 0.02
7.2: 0.18 0.00 0.01 0.01 0.02
7.4: 0.19 0.00 0.01 0.01 0.02
7.6: 0.32 0.00 0.02 0.01 0.04
7.8: 0.27 0.00 0.01 0.01 0.03
8.0: 0.21 0.00 0.01 0.01 0.03
8.2: 0.15 0.00 0.01 0.01 0.02
8.4: 0.20 0.01 0.01 0.02 0.02
8.6: 0.28 0.01 0.01 0.03 0.02
8.8: 0.24 0.01 0.01 0.02 0.03
9.0: 0.12 0.00 0.00 0.01 0.01
9.2: 0.11 0.00 0.00 0.02 0.00
9.4: 0.11 0.01 0.00 0.01 0.00
9.6: 0.15 0.01 0.01 0.01 0.01
9.8: 0.08 0.00 0.01 0.01 0.01
10.0: 0.04 0.00 0.00 0.00 0.00
10.2: 0.03 0.00 0.00 0.00 0.00
10.4: 0.02 0.00 0.00 0.00 0.00
10.6: 0.09 0.00 0.01 0.00 0.00
10.8: 0.23 0.01 0.02 0.01 0.01
11.0: 0.29 0.01 0.03 0.01 0.01
11.2: 0.31 0.01 0.04 0.01 0.01
11.4: 0.25 0.01 0.03 0.01 0.01
11.6: 0.28 0.01 0.03 0.01 0.01
11.8: 0.24 0.01 0.02 0.01 0.01
12.0: 0.18 0.01 0.02 0.01 0.01
12.2: 0.23 0.01 0.03 0.01 0.01
12.4: 0.32 0.01 0.05 0.01 0.02
12.6: 0.28 0.00 0.05 0.00 0.02
12.8: 0.28 0.00 0.05 0.00 0.02
13.0: 0.40 0.00 0.07 0.01 0.02
13.2: 0.56 0.00 0.09 0.01 0.03
13.4: 0.54 0.00 0.08 0.01 0.04
13.6: 0.48 0.00 0.07 0.01 0.04
13.8: 0.59 0.00 0.08 0.02 0.06
14.0: 0.48 0.00 0.06 0.01 0.06

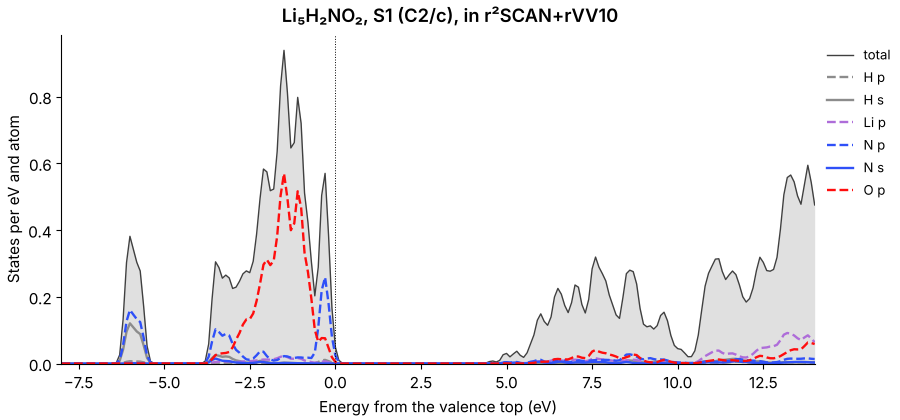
Density of states of S1, smeared by 0.1 eV. The gap on the k-mesh is 4.56 eV. The valence top has most weight on N p, and the conduction bottom on N s. No bands along a path were calculated for this cell of 40 atoms.

S12, an ordered state, has 40 atoms in the cell that was calculated.
Its relaxation, from the learned potential's structure, with the volume in Å³/atom, the pressure in GPa, the largest force in eV/Å and the energy in meV/atom above the last step's:
8.010 +0.45 0.115 +0.40
7.850 +1.33 0.123 +0.72
7.991 -0.12 0.027 +0.15
7.947 -0.24 0.055 +0.13
7.950 -0.13 0.027 0.00
Relaxed:
P-1; a 4.635, b 4.642, c 14.964, α 97.5, β 94.9, γ 90.0
Li 2i 0.079 0.375 0.310
Li 2i 0.411 0.115 0.692
Li 2i 0.461 0.186 0.846
Li 2i 0.041 0.316 0.155
Li 2i 0.421 0.614 0.691
Li 2i 0.459 0.686 0.846
Li 2i 0.040 0.816 0.154
Li 2i 0.089 0.875 0.309
Li 2i 0.000 0.750 0.000
Li 2i 0.500 0.250 0.000
H 2i 0.263 0.937 0.570
H 2i 0.506 0.429 0.568
H 2i 0.238 0.797 0.430
H 2i 0.008 0.707 0.567
N 2i 0.356 0.665 0.387
N 2i 0.856 0.162 0.388
O 2i 0.230 0.968 0.923
O 2i 0.312 0.097 0.231
O 2i 0.188 0.402 0.768
O 2i 0.730 0.468 0.923
Li has 4 N/O at 1.98–2.04 Å; H has 1 N at 1.02 Å.
By those neighbours, the Li polyhedra share corners and edges with one another and form sheets; the H atoms share N neighbours with one another and form isolated groups. All the bonds between cations and anions together form sheets.

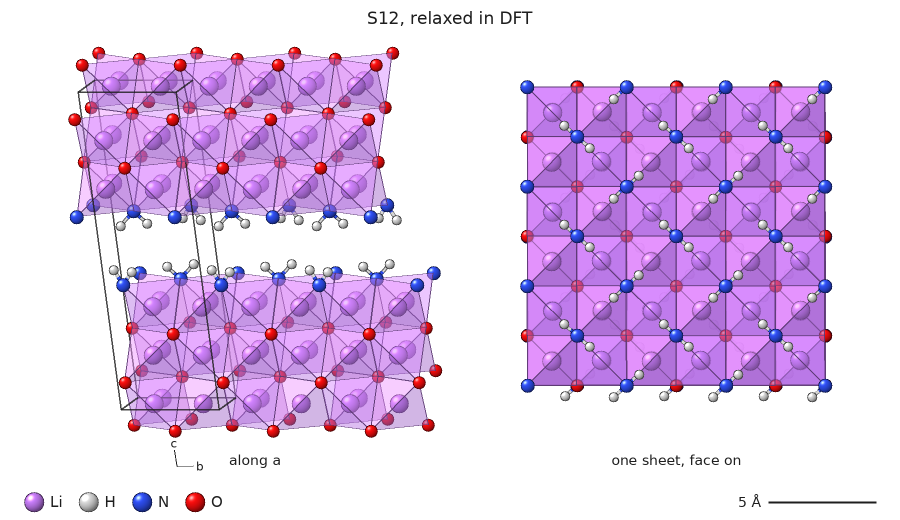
S12, relaxed in DFT, seen along a (left) and as one sheet, face on (right), with its conventional cell outlined. Polyhedra are drawn round Li.

Volume 7.95 Å³/atom. Energy +1.6 meV/atom above DFT's lowest, where the learned potential had +0.9 above its own lowest of these.
On the final k-mesh, 5×5×2, the largest force is 0.026 eV/Å.
The gap is 4.39 eV, and direct to within 0.005 eV.
The valence top lies at k = (0.000, 0.000, 0.500) in the calculated cell's axes, and is 77% N p and 17% O p. Its inverse masses along x, y and z are 0.38, 0.56 and 0.01 per electron mass.
The conduction bottom lies at k = (0.000, 0.000, 0.000) in the calculated cell's axes, and is 35% N p, 34% N s, 17% H p, 7% Li s and 4% O s. Its inverse masses along x, y and z are 1.49, 1.52 and 0.27 per electron mass.
The relaxation and the bands in r²SCAN+rVV10 took 1442 s on 16 CPU cores (AMD EPYC).
In our DFT code, on that code's own k-mesh, r²SCAN without rVV10 gives a gap of 4.48 eV and the hybrid with 36.8% exact exchange 7.44 eV. That share is 1/ε∞, with ε∞ = 2.72 from r²SCAN's linear response for S1, since this one's own ε∞ wasn't calculated. Adding the shift gives 7.35 eV.
The density of states per eV and atom, smeared by 0.1 eV, against the energy in eV from the valence top. An orbital's share counts only what lies in the atoms' spheres. Energies with no states are left out. Columns: total, H s, Li p, N p, O p.
-6.2: 0.03 0.01 0.00 0.01 0.00
-6.0: 0.25 0.08 0.00 0.10 0.00
-5.8: 0.50 0.16 0.00 0.22 0.00
-5.6: 0.21 0.07 0.00 0.09 0.00
-5.4: 0.02 0.01 0.00 0.01 0.00
-3.6: 0.10 0.01 0.00 0.03 0.01
-3.4: 0.31 0.03 0.00 0.10 0.02
-3.2: 0.21 0.02 0.00 0.07 0.03
-3.0: 0.27 0.02 0.01 0.08 0.05
-2.8: 0.27 0.01 0.01 0.05 0.08
-2.6: 0.27 0.00 0.01 0.02 0.12
-2.4: 0.28 0.00 0.01 0.01 0.14
-2.2: 0.40 0.01 0.01 0.03 0.19
-2.0: 0.61 0.01 0.01 0.04 0.31
-1.8: 0.52 0.00 0.01 0.01 0.30
-1.6: 0.70 0.00 0.02 0.01 0.42
-1.4: 0.91 0.00 0.02 0.02 0.56
-1.2: 0.63 0.00 0.01 0.02 0.39
-1.0: 0.81 0.00 0.02 0.02 0.52
-0.8: 0.47 0.00 0.01 0.02 0.30
-0.6: 0.25 0.00 0.00 0.02 0.16
-0.4: 0.33 0.00 0.00 0.13 0.06
-0.2: 0.53 0.00 0.01 0.25 0.07
0.0: 0.14 0.00 0.00 0.07 0.02
4.4: 0.01 0.00 0.00 0.00 0.00
4.6: 0.01 0.00 0.00 0.00 0.00
4.8: 0.03 0.00 0.00 0.00 0.00
5.0: 0.03 0.00 0.00 0.00 0.00
5.2: 0.01 0.00 0.00 0.00 0.00
5.4: 0.02 0.00 0.00 0.00 0.00
5.6: 0.06 0.00 0.00 0.01 0.00
5.8: 0.09 0.00 0.00 0.01 0.00
6.0: 0.09 0.00 0.01 0.00 0.00
6.2: 0.13 0.00 0.01 0.01 0.01
6.4: 0.20 0.00 0.01 0.01 0.01
6.6: 0.19 0.00 0.01 0.01 0.01
6.8: 0.15 0.00 0.01 0.01 0.01
7.0: 0.23 0.00 0.01 0.01 0.02
7.2: 0.18 0.00 0.01 0.01 0.02
7.4: 0.18 0.00 0.01 0.01 0.02
7.6: 0.30 0.00 0.02 0.01 0.04
7.8: 0.28 0.00 0.01 0.01 0.03
8.0: 0.22 0.00 0.01 0.01 0.03
8.2: 0.14 0.00 0.01 0.01 0.02
8.4: 0.11 0.00 0.01 0.01 0.01
8.6: 0.19 0.00 0.01 0.02 0.02
8.8: 0.28 0.01 0.01 0.02 0.03
9.0: 0.20 0.01 0.01 0.02 0.02
9.2: 0.13 0.01 0.01 0.01 0.01
9.4: 0.09 0.01 0.00 0.01 0.00
9.6: 0.15 0.01 0.01 0.01 0.01
9.8: 0.14 0.01 0.01 0.01 0.01
10.0: 0.08 0.00 0.00 0.01 0.00
10.2: 0.05 0.00 0.00 0.01 0.00
10.4: 0.04 0.00 0.00 0.00 0.00
10.6: 0.11 0.01 0.01 0.01 0.00
10.8: 0.25 0.01 0.02 0.01 0.01
11.0: 0.25 0.01 0.02 0.01 0.01
11.2: 0.36 0.01 0.04 0.01 0.01
11.4: 0.31 0.01 0.03 0.02 0.01
11.6: 0.24 0.01 0.02 0.01 0.01
11.8: 0.17 0.01 0.02 0.01 0.01
12.0: 0.20 0.01 0.02 0.01 0.01
12.2: 0.18 0.00 0.02 0.01 0.01
12.4: 0.28 0.00 0.04 0.01 0.02
12.6: 0.25 0.00 0.04 0.00 0.02
12.8: 0.29 0.00 0.05 0.00 0.02
13.0: 0.37 0.00 0.07 0.01 0.02
13.2: 0.53 0.01 0.09 0.01 0.03
13.4: 0.53 0.01 0.08 0.01 0.04
13.6: 0.50 0.01 0.08 0.01 0.04
13.8: 0.53 0.00 0.08 0.01 0.05
14.0: 0.55 0.00 0.08 0.02 0.06

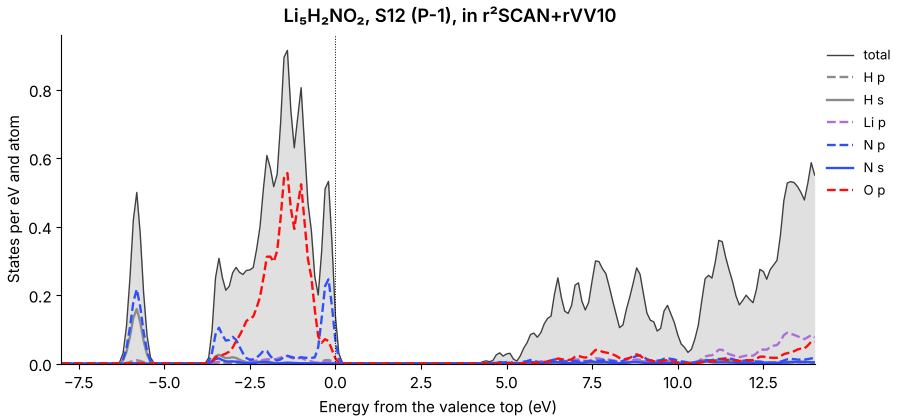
Density of states of S12, smeared by 0.1 eV. The gap on the k-mesh is 4.39 eV. The valence top has most weight on N p, and the conduction bottom on N p. No bands along a path were calculated for this cell of 40 atoms.

S15, an ordered state of polymorph S12, has 40 atoms in the cell that was calculated.
Its relaxation, from the learned potential's structure, with the volume in Å³/atom, the pressure in GPa, the largest force in eV/Å and the energy in meV/atom above the last step's:
8.005 +0.45 0.115 +0.27
7.846 +1.34 0.120 +0.61
7.992 -0.13 0.028 +0.02
7.966 -0.10 0.031 0.00
Relaxed:
P-1; a 4.634, b 4.641, c 15.038, α 98.7, β 94.7, γ 90.0
Li 2i 0.414 0.596 0.192
Li 2i 0.073 0.896 0.809
Li 2i 0.538 0.324 0.654
Li 2i 0.960 0.173 0.346
Li 2i 0.573 0.904 0.809
Li 2i 0.038 0.327 0.654
Li 2i 0.460 0.176 0.346
Li 2i 0.914 0.604 0.192
Li 2i 0.500 0.250 0.500
Li 2i 0.000 0.250 0.500
H 2i 0.488 0.099 0.931
H 2i 0.268 0.407 0.071
H 2i 0.986 0.823 0.931
H 2i 0.232 0.325 0.929
N 2i 0.649 0.810 0.113
N 2i 0.851 0.687 0.887
O 2i 0.269 0.038 0.577
O 2i 0.231 0.462 0.423
O 2i 0.191 0.887 0.269
O 2i 0.309 0.613 0.731
Li has 4 N/O at 1.98–2.04 Å; H has 1 N at 1.02 Å.
By those neighbours, the Li polyhedra share corners and edges with one another and form sheets; the H atoms share N neighbours with one another and form isolated groups. All the bonds between cations and anions together form sheets.

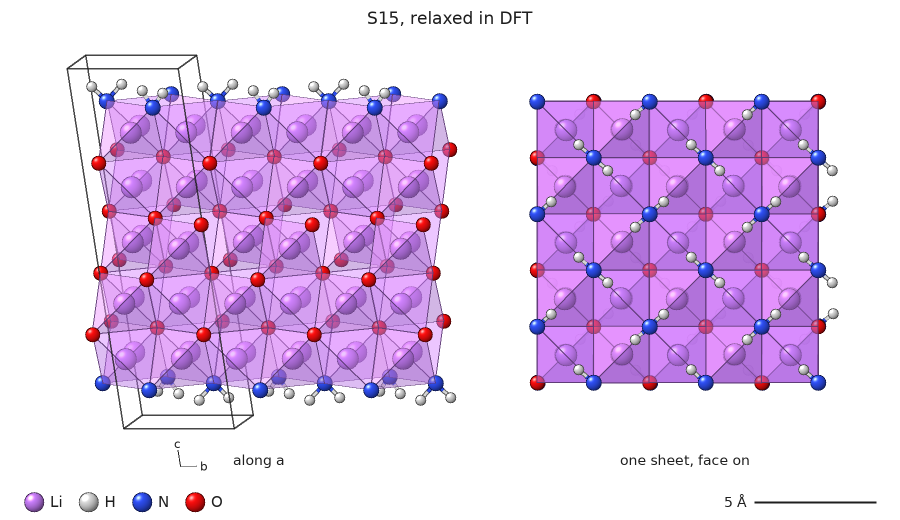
S15, relaxed in DFT, seen along a (left) and as one sheet, face on (right), with its conventional cell outlined. Polyhedra are drawn round Li.

Volume 7.97 Å³/atom. Energy +1.7 meV/atom above DFT's lowest, where the learned potential had +1.0 above its own lowest of these.
On the final k-mesh, 5×5×2, the largest force is 0.031 eV/Å.
The gap is 4.36 eV, and direct to within 0.005 eV.
The valence top lies at k = (0.000, 0.000, 0.500) in the calculated cell's axes, and is 76% N p, 18% O p and 3% H p. Its inverse masses along x, y and z are 0.40, 0.57 and 0.05 per electron mass.
The conduction bottom lies at k = (0.000, 0.000, 0.000) in the calculated cell's axes, and is 35% N p, 33% N s, 17% H p, 7% Li s and 4% O s. Its inverse masses along x, y and z are 1.48, 1.51 and 0.26 per electron mass.
The relaxation and the bands in r²SCAN+rVV10 took 1155 s on 16 CPU cores (AMD EPYC).
In our DFT code, on that code's own k-mesh, r²SCAN without rVV10 gives a gap of 4.46 eV and the hybrid with 36.8% exact exchange 7.42 eV. That share is 1/ε∞, with ε∞ = 2.72 from r²SCAN's linear response for S1, since this one's own ε∞ wasn't calculated. Adding the shift gives 7.32 eV.
The density of states per eV and atom, smeared by 0.1 eV, against the energy in eV from the valence top. An orbital's share counts only what lies in the atoms' spheres. Energies with no states are left out. Columns: total, H s, Li p, N p, O p.
-6.2: 0.03 0.01 0.00 0.01 0.00
-6.0: 0.24 0.08 0.00 0.10 0.00
-5.8: 0.51 0.16 0.00 0.22 0.00
-5.6: 0.20 0.07 0.00 0.09 0.00
-5.4: 0.02 0.01 0.00 0.01 0.00
-3.6: 0.10 0.01 0.00 0.03 0.01
-3.4: 0.32 0.03 0.01 0.11 0.02
-3.2: 0.21 0.02 0.00 0.06 0.03
-3.0: 0.27 0.02 0.01 0.08 0.05
-2.8: 0.27 0.01 0.01 0.05 0.08
-2.6: 0.27 0.00 0.01 0.02 0.12
-2.4: 0.28 0.00 0.01 0.01 0.14
-2.2: 0.40 0.01 0.01 0.03 0.19
-2.0: 0.61 0.01 0.01 0.04 0.31
-1.8: 0.52 0.00 0.01 0.01 0.30
-1.6: 0.70 0.00 0.02 0.01 0.42
-1.4: 0.91 0.00 0.02 0.02 0.55
-1.2: 0.63 0.00 0.01 0.02 0.39
-1.0: 0.80 0.00 0.02 0.02 0.52
-0.8: 0.47 0.00 0.01 0.02 0.30
-0.6: 0.25 0.00 0.00 0.02 0.15
-0.4: 0.32 0.00 0.00 0.13 0.06
-0.2: 0.54 0.00 0.01 0.25 0.07
0.0: 0.14 0.00 0.00 0.07 0.02
4.4: 0.01 0.00 0.00 0.00 0.00
4.6: 0.01 0.00 0.00 0.00 0.00
4.8: 0.03 0.00 0.00 0.00 0.00
5.0: 0.03 0.00 0.00 0.00 0.00
5.2: 0.01 0.00 0.00 0.00 0.00
5.4: 0.03 0.00 0.00 0.00 0.00
5.6: 0.07 0.00 0.00 0.01 0.00
5.8: 0.08 0.00 0.00 0.01 0.00
6.0: 0.09 0.00 0.01 0.00 0.00
6.2: 0.14 0.00 0.01 0.01 0.01
6.4: 0.20 0.00 0.01 0.01 0.01
6.6: 0.19 0.00 0.01 0.01 0.01
6.8: 0.15 0.00 0.01 0.01 0.01
7.0: 0.22 0.00 0.01 0.01 0.02
7.2: 0.18 0.00 0.01 0.01 0.02
7.4: 0.18 0.00 0.01 0.01 0.02
7.6: 0.29 0.00 0.02 0.01 0.04
7.8: 0.27 0.00 0.01 0.01 0.03
8.0: 0.23 0.00 0.01 0.01 0.03
8.2: 0.15 0.00 0.01 0.01 0.02
8.4: 0.12 0.00 0.01 0.01 0.01
8.6: 0.19 0.00 0.01 0.02 0.02
8.8: 0.29 0.01 0.01 0.02 0.03
9.0: 0.19 0.01 0.01 0.02 0.02
9.2: 0.12 0.01 0.01 0.01 0.01
9.4: 0.11 0.01 0.00 0.01 0.00
9.6: 0.14 0.01 0.01 0.01 0.01
9.8: 0.14 0.00 0.01 0.01 0.01
10.0: 0.08 0.00 0.00 0.01 0.00
10.2: 0.04 0.00 0.00 0.00 0.00
10.4: 0.03 0.00 0.00 0.00 0.00
10.6: 0.12 0.01 0.01 0.01 0.00
10.8: 0.25 0.01 0.02 0.01 0.01
11.0: 0.24 0.01 0.02 0.01 0.01
11.2: 0.35 0.01 0.04 0.01 0.01
11.4: 0.28 0.01 0.03 0.01 0.01
11.6: 0.25 0.01 0.03 0.01 0.01
11.8: 0.21 0.01 0.02 0.01 0.01
12.0: 0.20 0.01 0.02 0.01 0.01
12.2: 0.19 0.01 0.02 0.01 0.01
12.4: 0.27 0.00 0.04 0.00 0.02
12.6: 0.24 0.00 0.04 0.00 0.02
12.8: 0.29 0.00 0.05 0.00 0.02
13.0: 0.38 0.00 0.07 0.01 0.02
13.2: 0.54 0.01 0.09 0.01 0.03
13.4: 0.53 0.01 0.08 0.01 0.04
13.6: 0.50 0.01 0.08 0.01 0.04
13.8: 0.51 0.00 0.07 0.01 0.05
14.0: 0.55 0.00 0.08 0.02 0.06

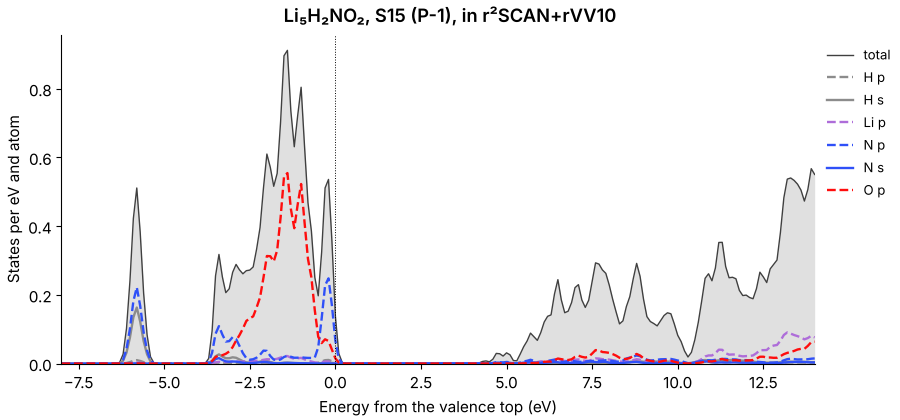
Density of states of S15, smeared by 0.1 eV. The gap on the k-mesh is 4.36 eV. The valence top has most weight on N p, and the conduction bottom on N p. No bands along a path were calculated for this cell of 40 atoms.

S20, an ordered state, has 40 atoms in the cell that was calculated.
Its relaxation, from the learned potential's structure, with the volume in Å³/atom, the pressure in GPa, the largest force in eV/Å and the energy in meV/atom above the last step's:
8.024 +0.44 0.116 +0.28
7.864 +1.32 0.130 +0.56
7.991 +0.01 0.028 0.00
Relaxed:
P-1; a 4.634, b 4.638, c 15.031, α 97.6, β 93.4, γ 90.0
Li 2i 0.936 0.113 0.694
Li 2i 0.554 0.376 0.307
Li 2i 0.530 0.315 0.153
Li 2i 0.971 0.187 0.847
Li 2i 0.053 0.388 0.307
Li 2i 0.030 0.313 0.153
Li 2i 0.471 0.185 0.847
Li 2i 0.436 0.124 0.694
Li 2i 0.500 0.250 0.000
Li 2i 0.000 0.250 0.000
H 2i 0.955 0.569 0.429
H 2i 0.794 0.937 0.573
H 2i 0.454 0.299 0.429
H 2i 0.706 0.802 0.427
N 2i 0.176 0.334 0.615
N 2i 0.325 0.164 0.385
O 2i 0.265 0.032 0.077
O 2i 0.235 0.468 0.923
O 2i 0.206 0.902 0.770
O 2i 0.294 0.598 0.230
Li has 4 N/O at 1.98–2.04 Å; H has 1 N at 1.02 Å.
By those neighbours, the Li polyhedra share corners and edges with one another and form sheets; the H atoms share N neighbours with one another and form isolated groups. All the bonds between cations and anions together form sheets.

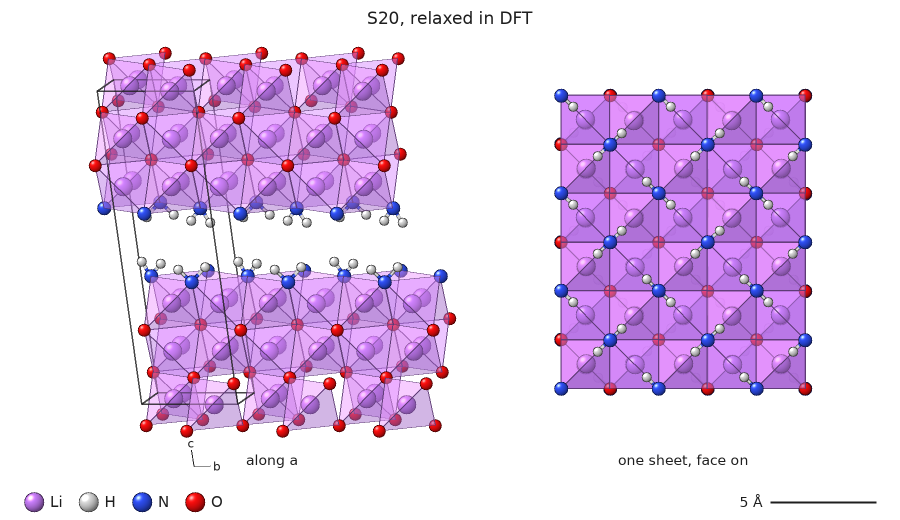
S20, relaxed in DFT, seen along a (left) and as one sheet, face on (right), with its conventional cell outlined. Polyhedra are drawn round Li.

Volume 7.99 Å³/atom. Energy +1.9 meV/atom above DFT's lowest, where the learned potential had +1.0 above its own lowest of these.
On the final k-mesh, 5×5×2, the largest force is 0.027 eV/Å.
The gap is 4.33 eV, and direct.
The valence top lies at k = (0.000, 0.000, 0.000) in the calculated cell's axes, and is 76% N p and 18% O p. Its inverse masses along x, y and z are 0.40, 0.59 and 0.04 per electron mass.
The conduction bottom lies at k = (0.000, 0.000, 0.000) in the calculated cell's axes, and is 36% N p, 33% N s, 17% H p, 7% Li s and 3% O s. Its inverse masses along x, y and z are 1.48, 1.49 and 0.24 per electron mass.
The relaxation and the bands in r²SCAN+rVV10 took 1236 s on 16 CPU cores (AMD EPYC).
In our DFT code, on that code's own k-mesh, r²SCAN without rVV10 gives a gap of 4.43 eV and the hybrid with 36.8% exact exchange 7.39 eV. That share is 1/ε∞, with ε∞ = 2.72 from r²SCAN's linear response for S1, since this one's own ε∞ wasn't calculated. Adding the shift gives 7.29 eV.
The density of states per eV and atom, smeared by 0.1 eV, against the energy in eV from the valence top. An orbital's share counts only what lies in the atoms' spheres. Energies with no states are left out. Columns: total, H s, Li p, N p, O p.
-6.2: 0.01 0.00 0.00 0.01 0.00
-6.0: 0.17 0.05 0.00 0.07 0.00
-5.8: 0.51 0.16 0.00 0.22 0.00
-5.6: 0.29 0.09 0.00 0.13 0.00
-5.4: 0.01 0.00 0.00 0.01 0.00
-3.6: 0.06 0.01 0.00 0.02 0.01
-3.4: 0.32 0.03 0.00 0.11 0.02
-3.2: 0.20 0.02 0.00 0.06 0.03
-3.0: 0.24 0.02 0.01 0.07 0.04
-2.8: 0.29 0.01 0.01 0.06 0.08
-2.6: 0.27 0.00 0.01 0.02 0.12
-2.4: 0.27 0.00 0.01 0.01 0.13
-2.2: 0.37 0.00 0.01 0.02 0.18
-2.0: 0.59 0.01 0.01 0.04 0.29
-1.8: 0.53 0.00 0.01 0.02 0.30
-1.6: 0.63 0.00 0.02 0.01 0.38
-1.4: 0.94 0.00 0.02 0.02 0.57
-1.2: 0.65 0.00 0.01 0.02 0.40
-1.0: 0.80 0.00 0.02 0.02 0.52
-0.8: 0.51 0.00 0.01 0.02 0.33
-0.6: 0.30 0.00 0.00 0.02 0.19
-0.4: 0.25 0.00 0.00 0.09 0.06
-0.2: 0.58 0.00 0.01 0.27 0.08
0.0: 0.19 0.00 0.00 0.09 0.02
4.4: 0.01 0.00 0.00 0.00 0.00
4.6: 0.02 0.00 0.00 0.00 0.00
4.8: 0.03 0.00 0.00 0.00 0.00
5.0: 0.03 0.00 0.00 0.00 0.00
5.2: 0.01 0.00 0.00 0.00 0.00
5.4: 0.03 0.00 0.00 0.00 0.00
5.6: 0.07 0.00 0.00 0.01 0.00
5.8: 0.06 0.00 0.00 0.01 0.00
6.0: 0.08 0.00 0.01 0.00 0.00
6.2: 0.15 0.00 0.01 0.01 0.01
6.4: 0.17 0.00 0.01 0.01 0.01
6.6: 0.20 0.00 0.01 0.01 0.01
6.8: 0.16 0.00 0.01 0.01 0.01
7.0: 0.19 0.00 0.01 0.01 0.02
7.2: 0.21 0.00 0.01 0.01 0.02
7.4: 0.17 0.00 0.01 0.01 0.02
7.6: 0.27 0.00 0.01 0.01 0.04
7.8: 0.28 0.00 0.01 0.01 0.04
8.0: 0.24 0.00 0.01 0.01 0.03
8.2: 0.17 0.00 0.01 0.01 0.03
8.4: 0.10 0.00 0.00 0.01 0.01
8.6: 0.19 0.00 0.01 0.02 0.02
8.8: 0.28 0.01 0.01 0.02 0.03
9.0: 0.21 0.01 0.01 0.02 0.02
9.2: 0.16 0.01 0.01 0.01 0.01
9.4: 0.09 0.00 0.00 0.01 0.01
9.6: 0.10 0.00 0.01 0.01 0.01
9.8: 0.15 0.01 0.01 0.01 0.01
10.0: 0.10 0.00 0.00 0.01 0.00
10.2: 0.07 0.00 0.00 0.01 0.00
10.4: 0.08 0.01 0.00 0.01 0.00
10.6: 0.11 0.01 0.01 0.01 0.00
10.8: 0.20 0.01 0.02 0.01 0.00
11.0: 0.23 0.01 0.02 0.01 0.01
11.2: 0.33 0.01 0.04 0.01 0.01
11.4: 0.34 0.01 0.04 0.01 0.01
11.6: 0.24 0.01 0.02 0.01 0.01
11.8: 0.21 0.01 0.02 0.01 0.01
12.0: 0.20 0.01 0.02 0.01 0.01
12.2: 0.17 0.00 0.02 0.01 0.01
12.4: 0.24 0.00 0.03 0.01 0.02
12.6: 0.25 0.00 0.04 0.00 0.02
12.8: 0.30 0.00 0.05 0.00 0.02
13.0: 0.34 0.00 0.06 0.00 0.02
13.2: 0.52 0.01 0.09 0.01 0.03
13.4: 0.53 0.01 0.08 0.01 0.03
13.6: 0.51 0.01 0.08 0.01 0.04
13.8: 0.47 0.00 0.07 0.01 0.04
14.0: 0.59 0.00 0.08 0.02 0.07

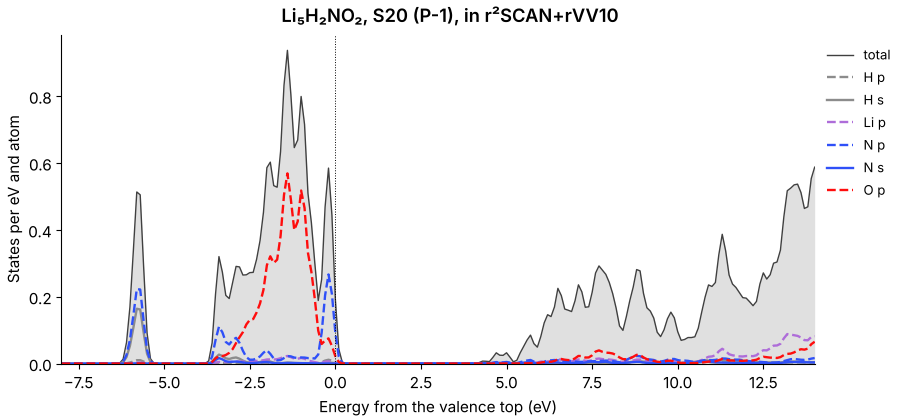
Density of states of S20, smeared by 0.1 eV. The gap on the k-mesh is 4.33 eV. The valence top has most weight on N p, and the conduction bottom on N p. No bands along a path were calculated for this cell of 40 atoms.

S25, an ordered state, has 20 atoms in the cell that was calculated.
Its relaxation, from the learned potential's structure, with the volume in Å³/atom, the pressure in GPa, the largest force in eV/Å and the energy in meV/atom above the last step's:
7.659 +0.46 0.167 +0.16
7.813 -0.79 0.168 +0.55
7.704 -0.29 0.076 +0.15
7.700 -0.25 0.061 +0.05
7.697 -0.17 0.014 0.00
Relaxed:
P21; a 4.643, b 3.212, c 10.327, α 90.0, β 92.0, γ 90.0
Li 2a 0.506 0.618 0.079
Li 2a 0.479 0.614 0.761
Li 2a 0.993 0.627 0.770
Li 2a 0.993 0.125 0.923
Li 2a 0.930 0.665 0.403
H 2a 0.339 0.439 0.385
H 2a 0.604 0.498 0.550
N 2a 0.766 0.669 0.593
O 2a 0.234 0.124 0.768
O 2a 0.255 0.122 0.080
Li has 4 N/O at 1.90–2.23 Å; H has 1 N at 1.02 Å.
By those neighbours, the Li polyhedra share corners and edges with one another and form a three-dimensional network; the H atoms share N neighbours with one another and form isolated groups. All the bonds between cations and anions together form a three-dimensional network.

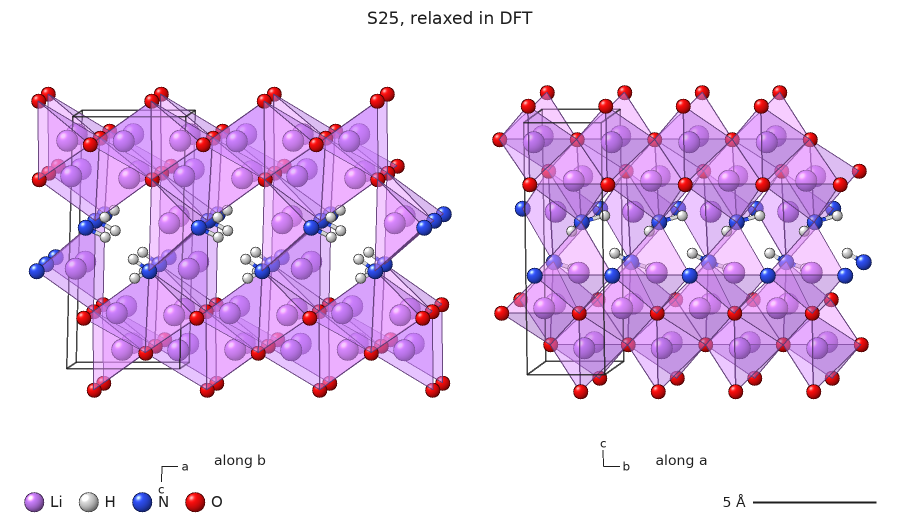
S25, relaxed in DFT, seen along b (left) and along a (right), with its conventional cell outlined. Polyhedra are drawn round Li.

Volume 7.70 Å³/atom. Energy +0.2 meV/atom above DFT's lowest, where the learned potential had +1.6 above its own lowest of these.
On the final k-mesh, 7×5×3, the largest force is 0.012 eV/Å.
The gap is 4.60 eV, and direct to within 0.005 eV.
The valence top lies at Γ, and is 98% O p. Its inverse masses along x, y and z are 0.43, 1.25 and 0.00 per electron mass.
The conduction bottom lies at Γ, and is 37% N s, 18% N p, 13% H p, 12% Li s and 9% O s. Its inverse masses along x, y and z are 1.17, 1.56 and 0.87 per electron mass.
The relaxation and the bands in r²SCAN+rVV10 took 1575 s on 16 CPU cores (Intel(R) Xeon(R) Processor).
In our DFT code, on that code's own k-mesh, r²SCAN without rVV10 gives a gap of 4.66 eV and the hybrid with 36.8% exact exchange 7.75 eV. That share is 1/ε∞, with ε∞ = 2.72 from r²SCAN's linear response for S1, since this one's own ε∞ wasn't calculated. Adding the shift gives 7.69 eV.
The bands nearest the valence top, in eV from it:
Γ: -1.13 -1.10 -0.66 -0.56 -0.21 -0.12 -0.01 0.00 4.60 5.72 6.90 7.09 7.73 7.96 9.07 10.36
Z: -1.30 -1.30 -1.11 -1.11 -0.96 -0.96 -0.53 -0.53 5.93 5.93 6.26 6.26 7.72 7.72 8.55 8.55
D: -1.29 -1.29 -1.13 -1.13 -0.90 -0.90 -0.58 -0.58 5.54 5.54 7.06 7.06 7.62 7.62 8.13 8.13
B: -1.09 -0.69 -0.58 -0.45 -0.41 -0.21 -0.14 0.00 4.74 6.32 6.37 6.46 7.75 8.55 9.15 9.94
A: -0.60 -0.57 -0.55 -0.48 -0.44 -0.43 -0.34 -0.30 5.44 6.64 7.52 7.71 8.01 9.18 10.01 10.08
E: -1.14 -1.14 -0.87 -0.87 -0.64 -0.64 -0.57 -0.57 7.52 7.52 7.66 7.66 8.92 8.92 9.06 9.06
C_2: -1.17 -1.17 -1.05 -1.05 -0.63 -0.63 -0.47 -0.47 7.54 7.54 7.81 7.81 8.19 8.19 9.91 9.91
Y_2: -0.60 -0.57 -0.55 -0.46 -0.43 -0.43 -0.32 -0.32 5.37 6.81 7.10 7.75 8.85 8.85 9.61 10.10
0.5 of the way from Γ to Z: -1.22 -1.19 -1.04 -0.88 -0.86 -0.81 -0.51 -0.14 5.50 6.37 6.97 7.02 7.66 7.68 8.95 9.96
0.5 of the way from Z to D: -1.30 -1.30 -1.12 -1.12 -0.93 -0.93 -0.55 -0.55 5.67 5.67 6.68 6.68 7.70 7.70 8.35 8.35
0.5 of the way from D to B: -1.26 -1.13 -0.99 -0.93 -0.81 -0.55 -0.52 -0.34 5.53 6.42 6.98 7.05 7.47 7.76 8.96 9.95
0.5 of the way from B to Γ: -1.10 -0.88 -0.65 -0.54 -0.21 -0.15 -0.11 0.00 4.67 5.90 6.55 7.09 7.49 8.47 9.01 10.18
0.5 of the way from Γ to A: -0.88 -0.74 -0.59 -0.50 -0.28 -0.26 -0.18 -0.17 5.04 6.42 6.70 7.58 7.69 8.93 9.00 10.18
0.5 of the way from A to E: -1.06 -0.95 -0.81 -0.65 -0.58 -0.54 -0.42 -0.35 6.54 7.82 8.37 8.45 8.56 8.57 8.85 9.19
0.5 of the way from E to Z: -1.19 -1.19 -0.99 -0.99 -0.82 -0.82 -0.53 -0.53 6.51 6.51 7.10 7.10 7.96 7.96 8.88 8.88
0.5 of the way from Z to C_2: -1.18 -1.18 -1.02 -1.02 -0.82 -0.82 -0.51 -0.51 6.65 6.65 6.93 6.93 7.84 7.84 9.11 9.11
0.5 of the way from C_2 to Y_2: -1.05 -0.89 -0.70 -0.64 -0.58 -0.56 -0.44 -0.40 6.49 7.85 8.28 8.42 8.61 8.69 8.95 9.00
0.5 of the way from Y_2 to Γ: -0.94 -0.73 -0.60 -0.34 -0.29 -0.27 -0.23 -0.18 4.99 6.29 6.88 7.42 8.19 8.37 9.19 10.22
The density of states per eV and atom, smeared by 0.1 eV, against the energy in eV from the valence top. An orbital's share counts only what lies in the atoms' spheres. Energies with no states are left out. Columns: total, H s, Li p, N p, O p.
-7.4: 0.02 0.01 0.00 0.01 0.00
-7.2: 0.20 0.06 0.00 0.08 0.00
-7.0: 0.06 0.02 0.00 0.02 0.00
-6.8: 0.04 0.01 0.00 0.02 0.00
-6.6: 0.20 0.07 0.00 0.08 0.00
-6.4: 0.04 0.01 0.00 0.02 0.00
-6.2: 0.01 0.00 0.00 0.01 0.00
-6.0: 0.15 0.05 0.00 0.06 0.00
-5.8: 0.18 0.06 0.00 0.08 0.00
-5.6: 0.06 0.02 0.00 0.03 0.00
-5.4: 0.03 0.01 0.00 0.02 0.00
-3.8: 0.15 0.01 0.00 0.06 0.00
-3.6: 0.24 0.02 0.00 0.09 0.01
-3.4: 0.26 0.02 0.00 0.10 0.01
-3.2: 0.13 0.01 0.00 0.05 0.00
-3.0: 0.15 0.01 0.00 0.06 0.01
-2.8: 0.06 0.01 0.00 0.03 0.00
-2.6: 0.04 0.00 0.00 0.00 0.02
-2.4: 0.22 0.00 0.01 0.01 0.10
-2.2: 0.37 0.00 0.01 0.01 0.18
-2.0: 0.37 0.00 0.01 0.02 0.18
-1.8: 0.41 0.00 0.01 0.03 0.19
-1.6: 0.44 0.00 0.01 0.04 0.20
-1.4: 0.66 0.00 0.01 0.07 0.31
-1.2: 0.81 0.00 0.02 0.08 0.41
-1.0: 0.85 0.00 0.02 0.09 0.44
-0.8: 0.83 0.00 0.02 0.08 0.46
-0.6: 0.85 0.00 0.02 0.06 0.50
-0.4: 0.67 0.00 0.01 0.05 0.42
-0.2: 0.40 0.00 0.01 0.03 0.25
0.0: 0.09 0.00 0.00 0.01 0.05
4.6: 0.01 0.00 0.00 0.00 0.00
4.8: 0.02 0.00 0.00 0.00 0.00
5.0: 0.04 0.00 0.00 0.00 0.00
5.2: 0.04 0.00 0.00 0.01 0.00
5.4: 0.05 0.00 0.00 0.01 0.00
5.6: 0.05 0.00 0.00 0.00 0.00
5.8: 0.09 0.00 0.00 0.01 0.00
6.0: 0.08 0.00 0.00 0.01 0.00
6.2: 0.10 0.00 0.01 0.00 0.00
6.4: 0.12 0.00 0.01 0.01 0.00
6.6: 0.18 0.00 0.01 0.02 0.01
6.8: 0.18 0.00 0.01 0.01 0.01
7.0: 0.16 0.00 0.01 0.01 0.01
7.2: 0.22 0.00 0.01 0.02 0.01
7.4: 0.27 0.00 0.01 0.02 0.02
7.6: 0.29 0.00 0.01 0.02 0.02
7.8: 0.24 0.00 0.01 0.02 0.02
8.0: 0.24 0.00 0.01 0.01 0.03
8.2: 0.26 0.00 0.01 0.01 0.03
8.4: 0.20 0.00 0.01 0.01 0.03
8.6: 0.16 0.00 0.01 0.01 0.02
8.8: 0.22 0.01 0.01 0.02 0.02
9.0: 0.16 0.01 0.01 0.01 0.02
9.2: 0.20 0.01 0.01 0.01 0.02
9.4: 0.10 0.00 0.01 0.01 0.01
9.6: 0.14 0.01 0.01 0.01 0.01
9.8: 0.03 0.00 0.00 0.00 0.00
10.0: 0.06 0.00 0.00 0.00 0.00
10.2: 0.06 0.00 0.00 0.00 0.00
10.4: 0.09 0.01 0.01 0.00 0.00
10.6: 0.14 0.01 0.01 0.01 0.00
10.8: 0.16 0.01 0.01 0.01 0.00
11.0: 0.20 0.01 0.02 0.00 0.01
11.2: 0.24 0.01 0.02 0.01 0.01
11.4: 0.25 0.01 0.03 0.01 0.01
11.6: 0.29 0.01 0.03 0.01 0.01
11.8: 0.25 0.01 0.03 0.01 0.01
12.0: 0.21 0.01 0.02 0.01 0.01
12.2: 0.26 0.00 0.03 0.01 0.01
12.4: 0.21 0.00 0.03 0.01 0.01
12.6: 0.24 0.00 0.03 0.01 0.01
12.8: 0.34 0.01 0.04 0.02 0.01
13.0: 0.35 0.01 0.05 0.02 0.02
13.2: 0.42 0.01 0.06 0.02 0.03
13.4: 0.45 0.01 0.07 0.02 0.03
13.6: 0.48 0.00 0.08 0.02 0.03
13.8: 0.47 0.00 0.07 0.02 0.03
14.0: 0.39 0.00 0.06 0.02 0.03

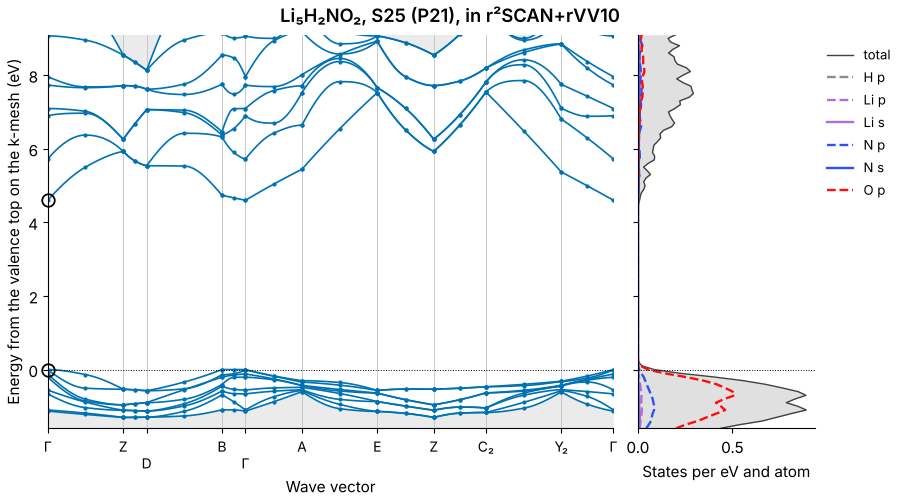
Bands and density of states of S25, in its cell of 20 atoms. The gap is 4.60 eV and direct. The valence top lies at Γ with most weight on O p, and the conduction bottom at Γ with most on N s. Dots are calculated levels and lines join them in order of energy; only 16 bands round the valence top were kept, and any others lie in the grey areas. Rings mark the band edges.

S250, an ordered state, has 20 atoms in the cell that was calculated.
Relaxed:
P-1; a 3.174, b 7.434, c 7.816, α 76.4, β 89.4, γ 81.1
Li 2i 0.727 0.059 0.403
Li 2i 0.189 0.164 0.203
Li 2i 0.825 0.787 0.321
Li 2i 0.616 0.350 0.446
Li 2i 0.722 0.096 0.912
H 2i 0.834 0.460 0.724
H 2i 0.421 0.408 0.827
N 2i 0.396 0.622 0.274
O 2i 0.265 0.967 0.838
O 2i 0.828 0.804 0.561
Li has 3 or 4 N/O at 1.90–2.25 Å; H has 1 N at 1.02 Å.
By those neighbours, the Li polyhedra share corners and edges with one another and form a three-dimensional network; the H atoms share N neighbours with one another and form isolated groups. All the bonds between cations and anions together form a three-dimensional network.
Volume 8.85 Å³/atom. Energy +31.6 meV/atom above DFT's lowest, where the learned potential had +28.6 above its own lowest of these.
On the final k-mesh, 7×3×3, the largest force is 0.015 eV/Å.
The gap is 3.02 eV, and the smallest direct one 3.03 eV.
The valence top lies at Z, and is 65% O p and 32% N p. Its inverse masses along x, y and z are 0.05, 0.18 and 0.70 per electron mass.
The conduction bottom lies at Γ, and is 31% N p, 20% N s, 15% O p, 12% H p and 10% Li s. Its inverse masses along x, y and z are 1.23, 1.19 and 1.14 per electron mass.
The relaxation and the bands in r²SCAN+rVV10 took 764 s on 16 CPU cores (AMD EPYC).
In our DFT code, on that code's own k-mesh, r²SCAN without rVV10 gives a gap of 3.18 eV and the hybrid with 36.8% exact exchange 5.98 eV. That share is 1/ε∞, with ε∞ = 2.72 from r²SCAN's linear response for S1, since this one's own ε∞ wasn't calculated. Adding the shift gives 5.82 eV.

S26, an ordered state, has 60 atoms in the cell that was calculated.
Its relaxation, from the learned potential's structure, with the volume in Å³/atom, the pressure in GPa, the largest force in eV/Å and the energy in meV/atom above the last step's:
7.743 +0.43 0.130 +0.13
7.899 -0.70 0.140 +0.53
7.759 -0.04 0.032 0.00
Relaxed:
P1; a 4.627, b 7.331, c 14.805, α 78.6, β 81.1, γ 71.9
Li 0.835 0.601 0.689
Li 0.128 0.397 0.315
Li 0.033 0.781 0.156
Li 0.790 0.550 0.845
Li 0.970 0.752 0.312
Li 0.177 0.448 0.158
Li 0.956 0.216 0.848
Li 0.018 0.268 0.688
Li 0.239 0.498 0.002
Li 0.740 0.497 0.001
Li 0.515 0.273 0.689
Li 0.242 0.001 0.494
Li 0.676 0.447 0.157
Li 0.456 0.217 0.846
Li 0.636 0.374 0.312
Li 0.849 0.107 0.181
Li 0.624 0.884 0.844
Li 0.676 0.938 0.687
Li 0.904 0.162 0.010
Li 0.406 0.164 0.003
Li 0.179 0.940 0.679
Li 0.476 0.726 0.315
Li 0.356 0.113 0.158
Li 0.125 0.886 0.841
Li 0.302 0.061 0.318
Li 0.532 0.779 0.158
Li 0.290 0.551 0.844
Li 0.332 0.607 0.686
Li 0.573 0.831 0.002
Li 0.073 0.832 0.999
H 0.910 0.296 0.454
H 0.853 0.842 0.558
H 0.080 0.563 0.440
H 0.813 0.552 0.563
H 0.779 0.898 0.420
H 0.626 0.405 0.562
H 0.756 0.155 0.420
H 0.583 0.120 0.558
H 0.438 0.476 0.441
H 0.240 0.251 0.560
H 0.602 0.734 0.453
H 0.194 0.710 0.559
N 0.703 0.464 0.607
N 0.275 0.535 0.396
N 0.380 0.135 0.599
N 0.945 0.203 0.408
N 0.030 0.799 0.599
N 0.597 0.859 0.408
O 0.381 0.640 0.076
O 0.598 0.359 0.920
O 0.150 0.412 0.763
O 0.828 0.587 0.237
O 0.045 0.309 0.079
O 0.268 0.025 0.920
O 0.821 0.077 0.761
O 0.470 0.265 0.234
O 0.717 0.970 0.078
O 0.932 0.693 0.919
O 0.481 0.748 0.760
O 0.189 0.912 0.234
Li has 4 N/O at 1.89–2.25 Å; H has 1 N at 1.02 Å.
By those neighbours, the Li polyhedra share corners and edges with one another and form a three-dimensional network; the H atoms share N neighbours with one another and form isolated groups. All the bonds between cations and anions together form a three-dimensional network.

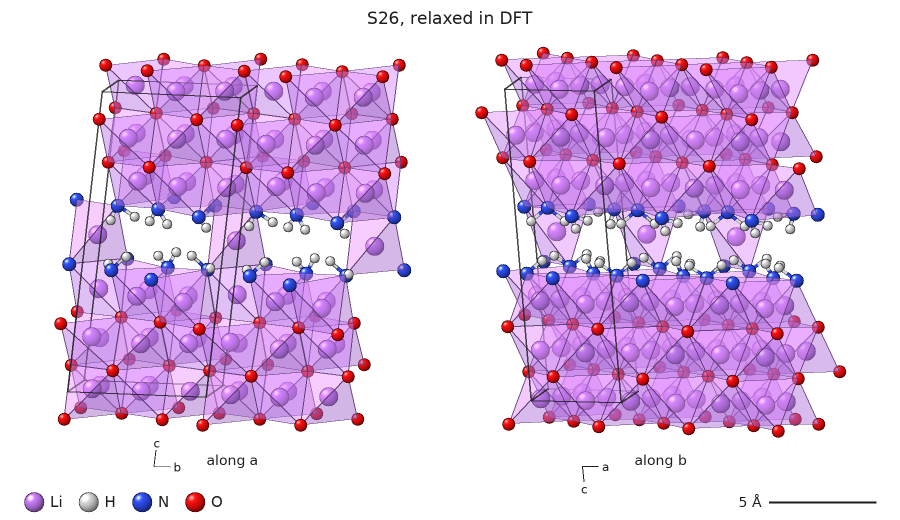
S26, relaxed in DFT, seen along a (left) and along b (right), with its conventional cell outlined. Polyhedra are drawn round Li.

Volume 7.76 Å³/atom. Energy +1.1 meV/atom above DFT's lowest, where the learned potential had +1.6 above its own lowest of these.
On the final k-mesh, 5×4×2, the largest force is 0.032 eV/Å.
The gap is 4.01 eV, and direct.
The valence top lies at k = (0.000, 0.000, 0.000) in the calculated cell's axes, and is 54% N p and 41% O p. Its inverse masses along x, y and z are 0.42, 0.30 and 0.02 per electron mass.
The conduction bottom lies at k = (0.000, 0.000, 0.000) in the calculated cell's axes, and is 34% N s, 34% N p, 17% H p, 6% Li s and 4% O p. Its inverse masses along x, y and z are 1.45, 1.61 and 0.24 per electron mass.
The relaxation and the bands in r²SCAN+rVV10 took 2129 s on 16 CPU cores (AMD EPYC).
In our DFT code, on that code's own k-mesh, r²SCAN without rVV10 gives a gap of 4.07 eV and the hybrid with 36.8% exact exchange 7.11 eV. That share is 1/ε∞, with ε∞ = 2.72 from r²SCAN's linear response for S1, since this one's own ε∞ wasn't calculated. Adding the shift gives 7.05 eV.
The bands nearest the valence top, in eV from it:
Γ: -0.83 -0.81 -0.65 -0.61 -0.35 -0.22 -0.20 0.00 4.01 5.10 5.70 5.71 5.90 6.11 6.26 6.42
X: -0.65 -0.63 -0.56 -0.51 -0.50 -0.41 -0.19 -0.16 5.38 5.92 6.46 6.92 6.96 7.21 7.32 7.42
Y: -0.83 -0.81 -0.63 -0.61 -0.35 -0.25 -0.20 0.00 4.03 5.13 5.66 5.67 5.79 5.94 6.42 6.43
Z: -0.81 -0.67 -0.52 -0.50 -0.42 -0.34 -0.19 -0.10 4.73 5.27 5.33 5.43 5.72 5.92 6.34 6.36
R: -0.60 -0.57 -0.56 -0.49 -0.40 -0.37 -0.29 -0.16 5.51 5.71 6.49 6.89 6.94 7.34 7.39 7.52
T: -0.79 -0.65 -0.52 -0.50 -0.42 -0.34 -0.19 -0.10 4.73 5.14 5.21 5.34 6.24 6.31 6.33 6.35
U: -0.60 -0.57 -0.56 -0.49 -0.40 -0.37 -0.29 -0.16 5.52 5.72 6.49 6.86 6.90 7.35 7.37 7.58
V: -0.65 -0.64 -0.56 -0.51 -0.50 -0.41 -0.19 -0.16 5.38 5.92 6.46 6.86 6.95 7.20 7.32 7.50
0.2 of the way from Γ to X: -0.82 -0.76 -0.66 -0.57 -0.36 -0.26 -0.20 -0.03 4.12 5.26 5.78 5.83 6.01 6.22 6.38 6.41
0.4 of the way from Γ to X: -0.83 -0.70 -0.61 -0.52 -0.38 -0.33 -0.20 -0.09 4.42 5.69 6.03 6.11 6.27 6.40 6.55 6.73
0.6 of the way from Γ to X: -0.78 -0.69 -0.56 -0.46 -0.44 -0.35 -0.23 -0.14 4.81 6.18 6.26 6.40 6.56 6.67 6.83 7.05
0.8 of the way from Γ to X: -0.68 -0.65 -0.58 -0.51 -0.42 -0.38 -0.24 -0.14 5.18 6.05 6.46 6.75 6.88 7.06 7.12 7.29
0.2 of the way from Y to Γ: -0.83 -0.81 -0.64 -0.61 -0.35 -0.25 -0.20 0.00 4.03 5.13 5.65 5.68 5.81 5.96 6.41 6.43
0.4 of the way from Y to Γ: -0.82 -0.82 -0.64 -0.61 -0.35 -0.24 -0.20 0.00 4.02 5.12 5.66 5.69 5.84 5.99 6.38 6.43
0.6 of the way from Y to Γ: -0.82 -0.82 -0.64 -0.61 -0.35 -0.23 -0.20 0.00 4.01 5.11 5.67 5.70 5.87 6.03 6.33 6.41
0.8 of the way from Y to Γ: -0.82 -0.81 -0.65 -0.61 -0.35 -0.22 -0.20 0.00 4.01 5.11 5.68 5.71 5.90 6.08 6.29 6.41
0.2 of the way from Γ to Z: -0.83 -0.80 -0.64 -0.58 -0.35 -0.23 -0.21 -0.01 4.06 5.17 5.65 5.74 5.90 6.11 6.18 6.31
0.4 of the way from Γ to Z: -0.80 -0.76 -0.61 -0.53 -0.36 -0.26 -0.23 -0.03 4.20 5.36 5.54 5.75 5.83 5.94 6.14 6.29
0.6 of the way from Γ to Z: -0.81 -0.68 -0.60 -0.50 -0.37 -0.29 -0.24 -0.05 4.40 5.41 5.59 5.61 5.66 5.94 6.07 6.17
0.8 of the way from Γ to Z: -0.82 -0.64 -0.59 -0.47 -0.41 -0.32 -0.22 -0.08 4.61 5.31 5.43 5.47 5.78 5.96 6.00 6.39
0.2 of the way from R to Γ: -0.63 -0.60 -0.58 -0.46 -0.43 -0.33 -0.30 -0.16 5.23 5.92 6.50 6.74 6.87 7.07 7.19 7.33
0.4 of the way from R to Γ: -0.68 -0.64 -0.57 -0.49 -0.45 -0.34 -0.23 -0.15 4.82 6.09 6.25 6.48 6.57 6.63 6.83 7.02
0.6 of the way from R to Γ: -0.76 -0.69 -0.61 -0.55 -0.42 -0.30 -0.20 -0.10 4.42 5.69 6.06 6.09 6.20 6.42 6.56 6.75
0.8 of the way from R to Γ: -0.82 -0.80 -0.63 -0.59 -0.38 -0.25 -0.19 -0.03 4.12 5.26 5.79 5.82 5.99 6.22 6.37 6.42
0.2 of the way from Γ to T: -0.83 -0.80 -0.64 -0.58 -0.35 -0.23 -0.21 -0.01 4.06 5.17 5.62 5.74 5.90 6.10 6.16 6.32
0.4 of the way from Γ to T: -0.80 -0.76 -0.61 -0.54 -0.36 -0.26 -0.23 -0.03 4.20 5.36 5.46 5.75 5.77 5.94 6.24 6.37
0.6 of the way from Γ to T: -0.81 -0.68 -0.60 -0.51 -0.37 -0.29 -0.24 -0.05 4.40 5.30 5.46 5.62 5.66 6.12 6.29 6.39
0.8 of the way from Γ to T: -0.80 -0.63 -0.59 -0.48 -0.41 -0.32 -0.22 -0.08 4.62 5.19 5.27 5.44 6.00 6.25 6.33 6.38
0.2 of the way from U to Γ: -0.64 -0.61 -0.58 -0.46 -0.43 -0.33 -0.30 -0.16 5.23 5.93 6.49 6.71 6.85 7.07 7.21 7.35
0.4 of the way from U to Γ: -0.68 -0.64 -0.57 -0.49 -0.45 -0.34 -0.23 -0.15 4.82 6.09 6.25 6.46 6.57 6.66 6.83 7.01
0.6 of the way from U to Γ: -0.76 -0.69 -0.61 -0.55 -0.42 -0.29 -0.20 -0.10 4.42 5.69 6.05 6.11 6.20 6.42 6.57 6.67
0.8 of the way from U to Γ: -0.82 -0.80 -0.63 -0.59 -0.38 -0.25 -0.19 -0.03 4.12 5.26 5.80 5.82 5.99 6.21 6.37 6.44
0.2 of the way from Γ to V: -0.82 -0.76 -0.66 -0.57 -0.36 -0.26 -0.20 -0.03 4.12 5.26 5.79 5.82 6.01 6.21 6.38 6.43
0.4 of the way from Γ to V: -0.83 -0.71 -0.61 -0.52 -0.37 -0.33 -0.20 -0.09 4.42 5.70 6.04 6.11 6.28 6.45 6.51 6.70
0.6 of the way from Γ to V: -0.78 -0.69 -0.56 -0.46 -0.44 -0.35 -0.23 -0.14 4.81 6.19 6.26 6.40 6.59 6.66 6.78 7.09
0.8 of the way from Γ to V: -0.69 -0.65 -0.59 -0.51 -0.42 -0.39 -0.24 -0.14 5.19 6.05 6.45 6.73 6.86 7.04 7.13 7.32
The density of states per eV and atom, smeared by 0.1 eV, against the energy in eV from the valence top. An orbital's share counts only what lies in the atoms' spheres. Energies with no states are left out. Columns: total, Li p, N p, O p.
-7.4: 0.07 0.00 0.03 0.00
-7.2: 0.10 0.00 0.04 0.00
-7.0: 0.13 0.00 0.05 0.00
-6.8: 0.08 0.00 0.03 0.00
-6.6: 0.10 0.00 0.04 0.00
-6.4: 0.13 0.00 0.06 0.00
-6.2: 0.12 0.00 0.05 0.00
-6.0: 0.08 0.00 0.03 0.00
-5.8: 0.03 0.00 0.01 0.00
-5.6: 0.06 0.00 0.03 0.00
-5.4: 0.10 0.00 0.05 0.00
-5.2: 0.01 0.00 0.00 0.00
-4.4: 0.07 0.00 0.03 0.00
-4.2: 0.21 0.00 0.08 0.01
-4.0: 0.19 0.00 0.07 0.01
-3.8: 0.03 0.00 0.01 0.00
-3.4: 0.01 0.00 0.00 0.00
-3.2: 0.15 0.00 0.04 0.03
-3.0: 0.33 0.01 0.07 0.08
-2.8: 0.40 0.01 0.05 0.16
-2.6: 0.41 0.01 0.05 0.17
-2.4: 0.35 0.01 0.03 0.16
-2.2: 0.43 0.01 0.03 0.22
-2.0: 0.55 0.01 0.03 0.29
-1.8: 0.54 0.01 0.03 0.29
-1.6: 0.61 0.01 0.03 0.35
-1.4: 0.61 0.01 0.04 0.35
-1.2: 0.68 0.01 0.08 0.35
-1.0: 0.68 0.01 0.09 0.34
-0.8: 0.55 0.01 0.06 0.30
-0.6: 0.46 0.01 0.06 0.24
-0.4: 0.37 0.01 0.04 0.21
-0.2: 0.29 0.00 0.04 0.15
0.0: 0.10 0.00 0.03 0.04
4.0: 0.01 0.00 0.00 0.00
4.2: 0.01 0.00 0.00 0.00
4.4: 0.03 0.00 0.01 0.00
4.6: 0.01 0.00 0.00 0.00
4.8: 0.03 0.00 0.01 0.00
5.0: 0.02 0.00 0.00 0.00
5.2: 0.05 0.00 0.01 0.00
5.4: 0.07 0.00 0.01 0.00
5.6: 0.10 0.00 0.01 0.00
5.8: 0.12 0.01 0.01 0.00
6.0: 0.11 0.00 0.01 0.00
6.2: 0.13 0.01 0.01 0.01
6.4: 0.18 0.01 0.01 0.01
6.6: 0.19 0.01 0.01 0.01
6.8: 0.23 0.01 0.01 0.02
7.0: 0.22 0.01 0.01 0.02
7.2: 0.21 0.01 0.01 0.02
7.4: 0.25 0.01 0.01 0.03
7.6: 0.25 0.01 0.02 0.03
7.8: 0.24 0.01 0.02 0.03
8.0: 0.23 0.01 0.01 0.03
8.2: 0.23 0.01 0.02 0.03
8.4: 0.19 0.01 0.02 0.02
8.6: 0.16 0.01 0.02 0.02
8.8: 0.13 0.01 0.01 0.01
9.0: 0.10 0.01 0.01 0.01
9.2: 0.11 0.01 0.01 0.01
9.4: 0.09 0.00 0.01 0.01
9.6: 0.06 0.00 0.00 0.00
9.8: 0.05 0.00 0.00 0.00
10.0: 0.07 0.00 0.00 0.00
10.2: 0.10 0.01 0.00 0.00
10.4: 0.15 0.01 0.01 0.00
10.6: 0.18 0.02 0.01 0.01
10.8: 0.19 0.02 0.01 0.01
11.0: 0.24 0.03 0.01 0.01
11.2: 0.28 0.03 0.01 0.01
11.4: 0.26 0.03 0.01 0.01
11.6: 0.26 0.03 0.01 0.01
11.8: 0.26 0.03 0.01 0.01
12.0: 0.26 0.03 0.01 0.01
12.2: 0.27 0.04 0.01 0.01
12.4: 0.32 0.04 0.01 0.02
12.6: 0.35 0.05 0.01 0.02
12.8: 0.43 0.06 0.02 0.02
13.0: 0.47 0.07 0.02 0.03
13.2: 0.42 0.06 0.02 0.03
13.4: 0.44 0.06 0.02 0.04
13.6: 0.48 0.07 0.02 0.04
13.8: 0.48 0.06 0.02 0.05
14.0: 0.48 0.06 0.02 0.05

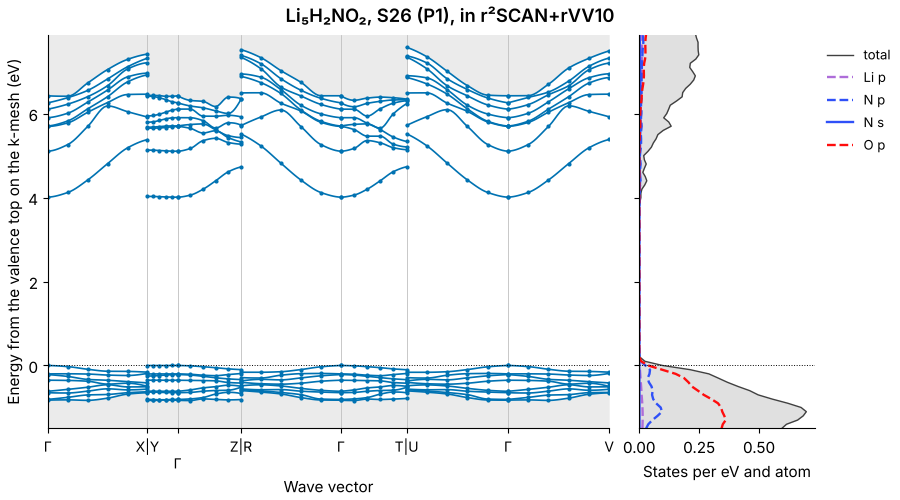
Bands and density of states of S26, in its cell of 60 atoms. The gap is 4.01 eV and direct. The valence top lies at Γ with most weight on N p, and the conduction bottom at Γ with most on N s. Dots are calculated levels and lines join them in order of energy; only 16 bands round the valence top were kept, and any others lie in the grey areas.

S27, an ordered state, has 60 atoms in the cell that was calculated.
Its relaxation, from the learned potential's structure, with the volume in Å³/atom, the pressure in GPa, the largest force in eV/Å and the energy in meV/atom above the last step's:
7.748 +0.43 0.142 +0.13
7.904 -0.68 0.157 +0.50
7.766 -0.07 0.041 -0.01
7.775 -0.19 0.039 0.00
Relaxed:
P1; a 4.636, b 7.326, c 14.447, α 90.0, β 90.0, γ 108.0
Li 0.502 0.001 0.819
Li 0.660 0.331 0.188
Li 0.503 0.000 0.997
Li 0.502 0.001 0.659
Li 0.501 0.000 0.182
Li 0.500 0.000 0.343
Li 0.676 0.336 0.658
Li 0.679 0.344 0.813
Li 0.667 0.334 0.502
Li 0.502 0.001 0.502
Li 0.843 0.685 0.815
Li 0.000 0.000 0.189
Li 0.000 0.000 0.349
Li 0.826 0.668 0.658
Li 0.842 0.665 0.189
Li 0.832 0.667 0.346
Li 0.002 0.002 0.683
Li 0.667 0.333 0.346
Li 0.003 0.002 0.511
Li 0.835 0.669 0.502
Li 0.161 0.318 0.815
Li 0.341 0.668 0.188
Li 0.333 0.667 0.345
Li 0.178 0.335 0.658
Li 0.158 0.335 0.189
Li 0.167 0.333 0.346
Li 0.326 0.666 0.658
Li 0.326 0.658 0.813
Li 0.335 0.668 0.502
Li 0.167 0.334 0.502
H 0.859 0.851 0.059
H 0.018 0.883 0.916
H 0.493 0.263 0.064
H 0.986 0.116 0.913
H 0.886 0.559 0.061
H 0.489 0.605 0.942
H 0.508 0.737 0.064
H 0.113 0.703 0.949
H 0.144 0.145 0.058
H 0.895 0.295 0.950
H 0.116 0.440 0.061
H 0.517 0.396 0.941
N 0.815 0.176 0.909
N 0.326 0.166 0.101
N 0.190 0.825 0.910
N 0.676 0.833 0.101
N 0.503 0.501 0.897
N 0.000 0.499 0.106
O 0.335 0.167 0.421
O 0.836 0.170 0.580
O 0.360 0.180 0.737
O 0.830 0.165 0.262
O 0.666 0.833 0.421
O 0.167 0.832 0.580
O 0.644 0.823 0.737
O 0.170 0.834 0.262
O 0.000 0.500 0.420
O 0.501 0.501 0.577
O 0.002 0.501 0.736
O 0.500 0.500 0.263
Li has 4 N/O at 1.92–2.23 Å; H has 1 N at 1.02 Å.
By those neighbours, the Li polyhedra share corners and edges with one another and form a three-dimensional network; the H atoms share N neighbours with one another and form isolated groups. All the bonds between cations and anions together form a three-dimensional network.

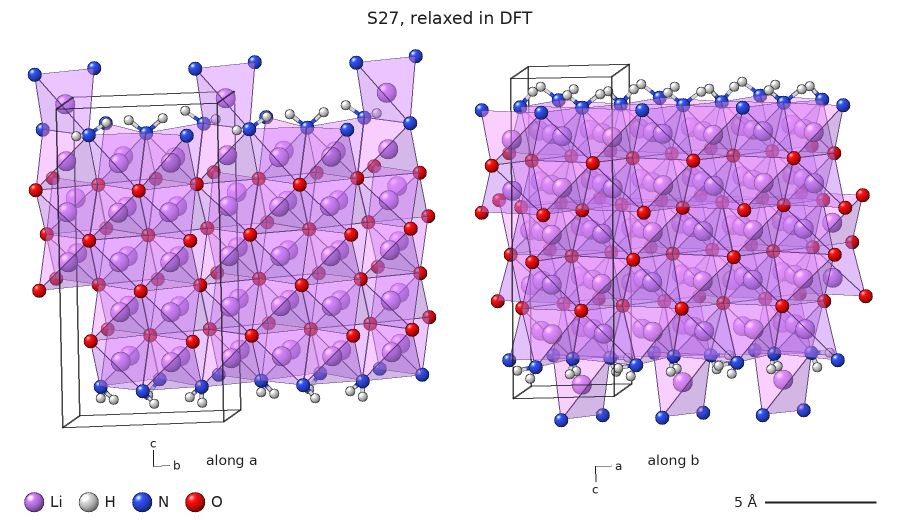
S27, relaxed in DFT, seen along a (left) and along b (right), with its conventional cell outlined. Polyhedra are drawn round Li.

Volume 7.77 Å³/atom. Energy +1.3 meV/atom above DFT's lowest, where the learned potential had +1.7 above its own lowest of these.
On the final k-mesh, 5×4×2, the largest force is 0.039 eV/Å.
The gap is 4.06 eV, and the smallest direct one 4.12 eV.
The valence top lies at k = (-0.400, 0.250, 0.000) in the calculated cell's axes, and is 81% N p, 13% O p and 3% H p. Its inverse masses along x, y and z are 0.36, 0.38 and 0.01 per electron mass.
The conduction bottom lies at k = (0.000, 0.000, 0.000) in the calculated cell's axes, and is 36% N s, 31% N p, 17% H p, 6% Li s and 4% O p. Its inverse masses along x, y and z are 1.56, 1.56 and 0.27 per electron mass.
The relaxation and the bands in r²SCAN+rVV10 took 2959 s on 16 CPU cores (AMD EPYC).
In our DFT code, on that code's own k-mesh, r²SCAN without rVV10 gives a gap of 4.13 eV and the hybrid with 36.8% exact exchange 7.13 eV. That share is 1/ε∞, with ε∞ = 2.72 from r²SCAN's linear response for S1, since this one's own ε∞ wasn't calculated. Adding the shift gives 7.07 eV.
The density of states per eV and atom, smeared by 0.1 eV, against the energy in eV from the valence top. An orbital's share counts only what lies in the atoms' spheres. Energies with no states are left out. Columns: total, H s, Li p, N p, O p.
-7.4: 0.08 0.02 0.00 0.03 0.00
-7.2: 0.09 0.03 0.00 0.03 0.00
-7.0: 0.06 0.02 0.00 0.02 0.00
-6.8: 0.17 0.06 0.00 0.07 0.00
-6.6: 0.11 0.04 0.00 0.05 0.00
-6.4: 0.10 0.03 0.00 0.04 0.00
-6.2: 0.09 0.03 0.00 0.04 0.00
-6.0: 0.06 0.02 0.00 0.03 0.00
-5.8: 0.04 0.01 0.00 0.02 0.00
-5.6: 0.03 0.01 0.00 0.02 0.00
-5.4: 0.05 0.02 0.00 0.02 0.00
-5.2: 0.08 0.02 0.00 0.04 0.00
-5.0: 0.02 0.01 0.00 0.01 0.00
-4.4: 0.02 0.00 0.00 0.01 0.00
-4.2: 0.21 0.02 0.00 0.08 0.01
-4.0: 0.22 0.02 0.00 0.09 0.01
-3.8: 0.05 0.00 0.00 0.02 0.00
-3.4: 0.03 0.00 0.00 0.01 0.00
-3.2: 0.22 0.02 0.00 0.07 0.03
-3.0: 0.29 0.01 0.01 0.06 0.08
-2.8: 0.37 0.01 0.01 0.04 0.16
-2.6: 0.41 0.01 0.01 0.05 0.17
-2.4: 0.35 0.00 0.01 0.03 0.17
-2.2: 0.45 0.00 0.01 0.03 0.23
-2.0: 0.56 0.00 0.01 0.03 0.30
-1.8: 0.57 0.00 0.01 0.03 0.31
-1.6: 0.61 0.00 0.01 0.03 0.34
-1.4: 0.63 0.00 0.01 0.04 0.36
-1.2: 0.66 0.00 0.01 0.07 0.35
-1.0: 0.64 0.00 0.01 0.08 0.33
-0.8: 0.55 0.00 0.01 0.06 0.30
-0.6: 0.46 0.00 0.01 0.05 0.25
-0.4: 0.38 0.00 0.01 0.04 0.21
-0.2: 0.21 0.00 0.00 0.04 0.10
0.0: 0.10 0.00 0.00 0.04 0.02
4.0: 0.01 0.00 0.00 0.00 0.00
4.2: 0.01 0.00 0.00 0.00 0.00
4.4: 0.02 0.00 0.00 0.00 0.00
4.6: 0.02 0.00 0.00 0.00 0.00
4.8: 0.03 0.00 0.00 0.00 0.00
5.0: 0.02 0.00 0.00 0.00 0.00
5.2: 0.04 0.00 0.00 0.00 0.00
5.4: 0.07 0.00 0.00 0.01 0.00
5.6: 0.12 0.00 0.01 0.01 0.00
5.8: 0.11 0.00 0.01 0.01 0.00
6.0: 0.13 0.00 0.01 0.01 0.01
6.2: 0.17 0.00 0.01 0.01 0.01
6.4: 0.17 0.00 0.01 0.01 0.01
6.6: 0.18 0.00 0.01 0.01 0.01
6.8: 0.23 0.00 0.01 0.01 0.02
7.0: 0.22 0.00 0.01 0.01 0.02
7.2: 0.20 0.00 0.01 0.01 0.02
7.4: 0.24 0.00 0.01 0.01 0.03
7.6: 0.20 0.00 0.01 0.01 0.02
7.8: 0.27 0.00 0.01 0.02 0.03
8.0: 0.27 0.00 0.01 0.02 0.03
8.2: 0.22 0.00 0.01 0.02 0.03
8.4: 0.19 0.01 0.01 0.02 0.02
8.6: 0.17 0.00 0.01 0.02 0.02
8.8: 0.11 0.00 0.00 0.01 0.01
9.0: 0.10 0.00 0.00 0.01 0.01
9.2: 0.11 0.00 0.01 0.01 0.01
9.4: 0.08 0.00 0.00 0.01 0.01
9.6: 0.10 0.00 0.01 0.01 0.01
9.8: 0.05 0.00 0.00 0.00 0.00
10.0: 0.03 0.00 0.00 0.00 0.00
10.2: 0.08 0.00 0.01 0.00 0.00
10.4: 0.14 0.01 0.01 0.01 0.00
10.6: 0.19 0.01 0.02 0.01 0.01
10.8: 0.26 0.01 0.03 0.01 0.01
11.0: 0.27 0.01 0.03 0.01 0.01
11.2: 0.27 0.01 0.03 0.01 0.01
11.4: 0.25 0.01 0.03 0.01 0.01
11.6: 0.28 0.01 0.03 0.01 0.01
11.8: 0.28 0.01 0.03 0.01 0.01
12.0: 0.25 0.01 0.03 0.01 0.01
12.2: 0.28 0.01 0.04 0.01 0.01
12.4: 0.31 0.01 0.04 0.01 0.02
12.6: 0.33 0.01 0.05 0.01 0.02
12.8: 0.44 0.01 0.07 0.02 0.03
13.0: 0.45 0.00 0.07 0.02 0.03
13.2: 0.43 0.00 0.06 0.02 0.03
13.4: 0.45 0.00 0.07 0.02 0.04
13.6: 0.48 0.00 0.07 0.02 0.04
13.8: 0.47 0.00 0.06 0.02 0.05

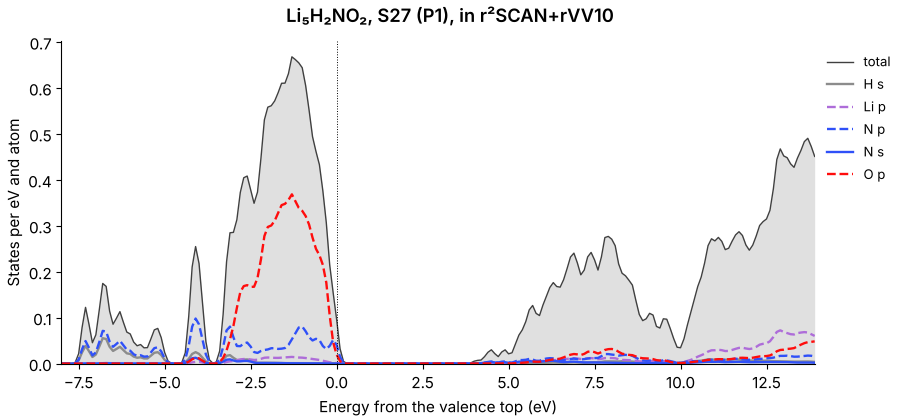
Density of states of S27, smeared by 0.1 eV. The gap on the k-mesh is 4.06 eV. The valence top has most weight on N p, and the conduction bottom on N s. No bands along a path were calculated for this cell of 60 atoms.

S29, an ordered state, has 40 atoms in the cell that was calculated.
Its relaxation, from the learned potential's structure, with the volume in Å³/atom, the pressure in GPa, the largest force in eV/Å and the energy in meV/atom above the last step's:
7.680 +0.44 0.158 +0.13
7.834 -0.80 0.181 +0.50
7.715 -0.17 0.079 +0.09
7.723 -0.27 0.078 +0.08
7.712 -0.06 0.037 0.00
Relaxed:
P1; a 3.216, b 4.647, c 20.647, α 90.4, β 91.2, γ 90.5
Li 0.398 0.904 0.551
Li 0.977 0.413 0.953
Li 0.948 0.817 0.637
Li 0.478 0.323 0.868
Li 0.463 0.309 0.712
Li 0.975 0.814 0.792
Li 0.494 0.812 0.871
Li 0.960 0.303 0.633
Li 0.462 0.808 0.714
Li 0.972 0.313 0.790
Li 0.392 0.279 0.053
Li 0.884 0.778 0.454
Li 0.874 0.878 0.134
Li 0.421 0.383 0.373
Li 0.396 0.378 0.215
Li 0.903 0.879 0.291
Li 0.411 0.870 0.368
Li 0.891 0.367 0.138
Li 0.392 0.876 0.213
Li 0.906 0.377 0.293
H 0.695 0.009 0.977
H 0.624 0.495 0.560
H 0.060 0.442 0.528
H 0.231 0.954 0.953
H 0.111 0.185 0.446
H 0.673 0.682 0.028
H 0.137 0.738 0.053
H 0.557 0.243 0.478
N 0.894 0.601 0.549
N 0.450 0.114 0.957
N 0.919 0.577 0.049
N 0.384 0.082 0.457
O 0.962 0.560 0.712
O 0.474 0.063 0.792
O 0.983 0.567 0.868
O 0.451 0.058 0.636
O 0.894 0.627 0.213
O 0.404 0.128 0.293
O 0.913 0.629 0.369
O 0.385 0.124 0.137
Li has 4 N/O at 1.89–2.25 Å; H has 1 N at 1.02 Å.
By those neighbours, the Li polyhedra share corners and edges with one another and form a three-dimensional network; the H atoms share N neighbours with one another and form isolated groups. All the bonds between cations and anions together form a three-dimensional network.

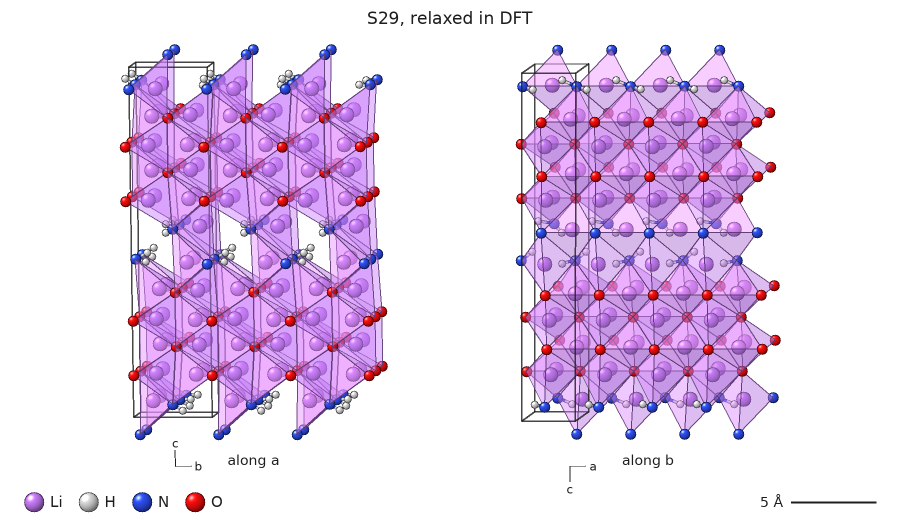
S29, relaxed in DFT, seen along a (left) and along b (right), with its conventional cell outlined. Polyhedra are drawn round Li.

Volume 7.71 Å³/atom. Energy +1.3 meV/atom above DFT's lowest, where the learned potential had +2.5 above its own lowest of these.
On the final k-mesh, 7×5×1, the largest force is 0.037 eV/Å.
The gap is 4.51 eV, and direct.
The valence top lies at k = (0.000, 0.000, 0.000) in the calculated cell's axes, and is 92% O p and 6% N p. Its inverse masses along x, y and z are 0.98, 0.44 and 0.16 per electron mass.
The conduction bottom lies at k = (0.000, 0.000, 0.000) in the calculated cell's axes, and is 34% N s, 21% N p, 14% H p, 11% O p and 10% Li s. Its inverse masses along x, y and z are 1.42, 1.14 and 0.56 per electron mass.
The relaxation and the bands in r²SCAN+rVV10 took 1876 s on 16 CPU cores (Intel(R) Xeon(R) Processor @ 2.80GHz).
In our DFT code, on that code's own k-mesh, r²SCAN without rVV10 gives a gap of 4.56 eV and the hybrid with 36.8% exact exchange 7.65 eV. That share is 1/ε∞, with ε∞ = 2.72 from r²SCAN's linear response for S1, since this one's own ε∞ wasn't calculated. Adding the shift gives 7.59 eV.
The density of states per eV and atom, smeared by 0.1 eV, against the energy in eV from the valence top. An orbital's share counts only what lies in the atoms' spheres. Energies with no states are left out. Columns: total, H s, Li p, N p, O p.
-7.4: 0.08 0.03 0.00 0.03 0.00
-7.2: 0.16 0.05 0.00 0.06 0.00
-7.0: 0.04 0.01 0.00 0.02 0.00
-6.8: 0.09 0.03 0.00 0.04 0.00
-6.6: 0.14 0.05 0.00 0.06 0.00
-6.4: 0.04 0.01 0.00 0.02 0.00
-6.2: 0.02 0.01 0.00 0.01 0.00
-6.0: 0.14 0.05 0.00 0.06 0.00
-5.8: 0.13 0.04 0.00 0.06 0.00
-5.6: 0.09 0.03 0.00 0.04 0.00
-5.4: 0.03 0.01 0.00 0.02 0.00
-5.2: 0.01 0.00 0.00 0.01 0.00
-4.2: 0.01 0.00 0.00 0.00 0.00
-4.0: 0.06 0.01 0.00 0.02 0.00
-3.8: 0.14 0.01 0.00 0.05 0.00
-3.6: 0.17 0.02 0.00 0.07 0.00
-3.4: 0.20 0.02 0.00 0.08 0.01
-3.2: 0.16 0.02 0.00 0.07 0.01
-3.0: 0.17 0.02 0.00 0.07 0.01
-2.8: 0.07 0.01 0.00 0.03 0.00
-2.6: 0.05 0.00 0.00 0.00 0.02
-2.4: 0.23 0.00 0.01 0.01 0.11
-2.2: 0.37 0.00 0.01 0.01 0.18
-2.0: 0.39 0.00 0.01 0.03 0.18
-1.8: 0.41 0.00 0.01 0.04 0.18
-1.6: 0.43 0.00 0.01 0.04 0.20
-1.4: 0.66 0.00 0.01 0.07 0.32
-1.2: 0.81 0.00 0.02 0.08 0.42
-1.0: 0.85 0.00 0.02 0.08 0.44
-0.8: 0.82 0.00 0.02 0.07 0.46
-0.6: 0.85 0.00 0.02 0.07 0.50
-0.4: 0.68 0.00 0.01 0.05 0.42
-0.2: 0.37 0.00 0.00 0.03 0.23
0.0: 0.09 0.00 0.00 0.01 0.05
4.6: 0.01 0.00 0.00 0.00 0.00
4.8: 0.03 0.00 0.00 0.00 0.00
5.0: 0.03 0.00 0.00 0.00 0.00
5.2: 0.05 0.00 0.00 0.01 0.00
5.4: 0.04 0.00 0.00 0.01 0.00
5.6: 0.08 0.00 0.00 0.01 0.00
5.8: 0.08 0.00 0.00 0.01 0.00
6.0: 0.08 0.00 0.00 0.01 0.00
6.2: 0.10 0.00 0.01 0.01 0.00
6.4: 0.13 0.00 0.01 0.01 0.01
6.6: 0.17 0.00 0.01 0.01 0.01
6.8: 0.17 0.00 0.01 0.01 0.01
7.0: 0.20 0.00 0.01 0.01 0.01
7.2: 0.21 0.00 0.01 0.01 0.01
7.4: 0.28 0.00 0.01 0.01 0.02
7.6: 0.25 0.00 0.01 0.02 0.02
7.8: 0.25 0.00 0.01 0.01 0.03
8.0: 0.26 0.00 0.01 0.01 0.03
8.2: 0.24 0.00 0.01 0.01 0.03
8.4: 0.18 0.00 0.01 0.01 0.02
8.6: 0.17 0.00 0.01 0.01 0.02
8.8: 0.23 0.01 0.01 0.02 0.03
9.0: 0.20 0.01 0.01 0.01 0.02
9.2: 0.12 0.00 0.01 0.01 0.01
9.4: 0.09 0.00 0.00 0.01 0.01
9.6: 0.11 0.00 0.01 0.01 0.01
9.8: 0.07 0.00 0.00 0.01 0.01
10.0: 0.07 0.00 0.00 0.00 0.00
10.2: 0.08 0.00 0.00 0.00 0.01
10.4: 0.07 0.00 0.00 0.00 0.00
10.6: 0.09 0.01 0.01 0.00 0.00
10.8: 0.16 0.01 0.01 0.01 0.00
11.0: 0.21 0.01 0.02 0.01 0.01
11.2: 0.24 0.01 0.02 0.01 0.01
11.4: 0.27 0.01 0.03 0.01 0.01
11.6: 0.27 0.01 0.03 0.01 0.01
11.8: 0.22 0.01 0.02 0.01 0.01
12.0: 0.23 0.01 0.03 0.01 0.01
12.2: 0.28 0.01 0.03 0.01 0.01
12.4: 0.24 0.00 0.03 0.01 0.01
12.6: 0.24 0.00 0.03 0.01 0.01
12.8: 0.29 0.01 0.04 0.01 0.01
13.0: 0.39 0.01 0.05 0.02 0.02
13.2: 0.41 0.01 0.06 0.02 0.02
13.4: 0.45 0.01 0.07 0.02 0.03
13.6: 0.48 0.00 0.08 0.02 0.03
13.8: 0.46 0.00 0.07 0.02 0.03
14.0: 0.41 0.00 0.06 0.02 0.03

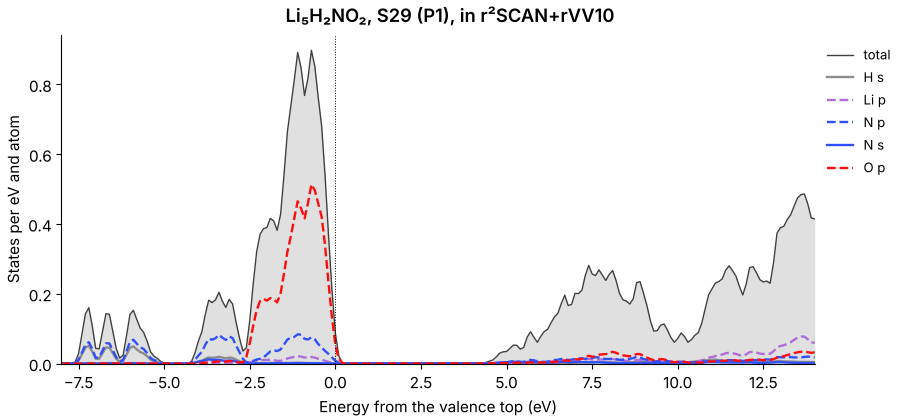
Density of states of S29, smeared by 0.1 eV. The gap on the k-mesh is 4.51 eV. The valence top has most weight on O p, and the conduction bottom on N s. No bands along a path were calculated for this cell of 40 atoms.

S30, an ordered state, has 40 atoms in the cell that was calculated.
Its relaxation, from the learned potential's structure, with the volume in Å³/atom, the pressure in GPa, the largest force in eV/Å and the energy in meV/atom above the last step's:
7.805 +0.45 0.114 +0.23
7.649 +1.38 0.115 +0.59
7.792 -0.12 0.021 0.00
Relaxed:
P1; a 3.288, b 3.294, c 28.824, α 89.9, β 86.7, γ 89.5
Li 0.313 0.299 0.655
Li 0.718 0.306 0.845
Li 0.678 0.304 0.924
Li 0.854 0.797 0.576
Li 0.218 0.806 0.844
Li 0.178 0.804 0.924
Li 0.353 0.297 0.576
Li 0.813 0.798 0.655
Li 0.391 0.298 0.496
Li 0.139 0.803 0.003
Li 0.559 0.301 0.162
Li 0.471 0.299 0.338
Li 0.434 0.299 0.417
Li 0.101 0.801 0.082
Li 0.970 0.800 0.338
Li 0.934 0.799 0.417
Li 0.601 0.301 0.082
Li 0.059 0.800 0.162
Li 0.639 0.303 0.003
Li 0.891 0.798 0.496
H 0.420 0.135 0.783
H 0.455 0.634 0.717
H 0.077 0.470 0.782
H 0.113 0.971 0.717
H 0.172 0.469 0.276
H 0.699 0.633 0.224
H 0.833 0.135 0.275
H 0.358 0.970 0.224
N 0.293 0.799 0.694
N 0.238 0.306 0.805
N 0.540 0.801 0.201
N 0.991 0.300 0.298
O 0.159 0.303 0.963
O 0.372 0.798 0.536
O 0.833 0.298 0.615
O 0.698 0.805 0.884
O 0.913 0.299 0.457
O 0.620 0.802 0.043
O 0.080 0.301 0.122
O 0.452 0.799 0.378
Li has 4 N/O at 2.00–2.01 Å; H has 1 N at 1.02 Å.
By those neighbours, the Li polyhedra share corners and edges with one another and form sheets; the H atoms share N neighbours with one another and form isolated groups. All the bonds between cations and anions together form sheets.

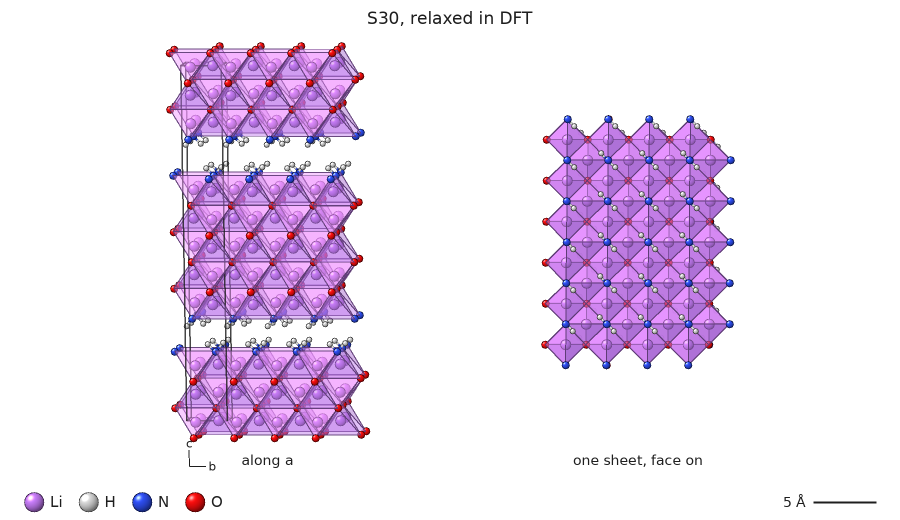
S30, relaxed in DFT, seen along a (left) and as one sheet, face on (right), with its conventional cell outlined. Polyhedra are drawn round Li.

Volume 7.79 Å³/atom. Energy +2.0 meV/atom above DFT's lowest, where the learned potential had +2.6 above its own lowest of these.
On the final k-mesh, 7×7×1, the largest force is 0.024 eV/Å.
The gap is 3.81 eV, and direct.
The valence top lies at k = (0.000, 0.000, 0.000) in the calculated cell's axes, and is 86% N p and 9% O p. Its inverse masses along x, y and z are 0.92, 0.88 and 0.00 per electron mass.
The conduction bottom lies at k = (0.000, 0.000, 0.000) in the calculated cell's axes, and is 34% N p, 34% N s, 17% H p, 6% Li s and 4% O p. Its inverse masses along x, y and z are 1.61, 1.50 and 0.01 per electron mass.
The relaxation and the bands in r²SCAN+rVV10 took 1625 s on 16 CPU cores (AMD EPYC).
In our DFT code, on that code's own k-mesh, r²SCAN without rVV10 gives a gap of 3.90 eV and the hybrid with 36.8% exact exchange 6.82 eV. That share is 1/ε∞, with ε∞ = 2.72 from r²SCAN's linear response for S1, since this one's own ε∞ wasn't calculated. Adding the shift gives 6.73 eV.
The density of states per eV and atom, smeared by 0.1 eV, against the energy in eV from the valence top. An orbital's share counts only what lies in the atoms' spheres. Energies with no states are left out. Columns: total, H s, Li p, N p, O p.
-6.8: 0.11 0.04 0.00 0.05 0.00
-6.6: 0.31 0.09 0.00 0.13 0.00
-6.4: 0.22 0.07 0.00 0.09 0.00
-6.2: 0.16 0.05 0.00 0.07 0.00
-6.0: 0.08 0.03 0.00 0.04 0.00
-5.8: 0.09 0.03 0.00 0.04 0.00
-5.6: 0.02 0.01 0.00 0.01 0.00
-4.2: 0.08 0.01 0.00 0.03 0.00
-4.0: 0.28 0.02 0.00 0.10 0.02
-3.8: 0.25 0.02 0.01 0.08 0.03
-3.6: 0.23 0.02 0.01 0.07 0.03
-3.4: 0.20 0.01 0.00 0.04 0.06
-3.2: 0.26 0.01 0.01 0.03 0.10
-3.0: 0.31 0.00 0.01 0.01 0.15
-2.8: 0.30 0.00 0.01 0.02 0.14
-2.6: 0.59 0.01 0.01 0.03 0.30
-2.4: 0.50 0.00 0.01 0.02 0.28
-2.2: 0.64 0.00 0.02 0.01 0.38
-2.0: 0.85 0.00 0.02 0.02 0.51
-1.8: 0.74 0.00 0.02 0.02 0.46
-1.6: 0.75 0.00 0.02 0.03 0.47
-1.4: 0.69 0.00 0.01 0.05 0.41
-1.2: 0.47 0.00 0.01 0.07 0.24
-1.0: 0.24 0.00 0.00 0.06 0.08
-0.8: 0.21 0.00 0.00 0.10 0.02
-0.6: 0.18 0.00 0.00 0.09 0.02
-0.4: 0.11 0.00 0.00 0.06 0.01
-0.2: 0.08 0.00 0.00 0.04 0.01
0.0: 0.02 0.00 0.00 0.01 0.00
4.2: 0.02 0.00 0.00 0.00 0.00
4.4: 0.01 0.00 0.00 0.00 0.00
4.6: 0.02 0.00 0.00 0.00 0.00
4.8: 0.02 0.00 0.00 0.00 0.00
5.0: 0.06 0.00 0.00 0.01 0.00
5.2: 0.10 0.00 0.00 0.01 0.00
5.4: 0.08 0.00 0.00 0.00 0.00
5.6: 0.13 0.00 0.01 0.01 0.01
5.8: 0.19 0.00 0.01 0.01 0.01
6.0: 0.21 0.00 0.01 0.01 0.01
6.2: 0.15 0.00 0.01 0.01 0.01
6.4: 0.21 0.00 0.01 0.01 0.02
6.6: 0.20 0.00 0.01 0.01 0.02
6.8: 0.17 0.00 0.01 0.01 0.02
7.0: 0.29 0.00 0.01 0.01 0.04
7.2: 0.25 0.00 0.01 0.01 0.03
7.4: 0.28 0.00 0.01 0.01 0.04
7.6: 0.16 0.00 0.01 0.01 0.02
7.8: 0.11 0.00 0.00 0.01 0.01
8.0: 0.15 0.00 0.01 0.01 0.02
8.2: 0.16 0.00 0.01 0.01 0.01
8.4: 0.15 0.00 0.01 0.01 0.02
8.6: 0.16 0.01 0.01 0.02 0.01
8.8: 0.16 0.01 0.01 0.01 0.01
9.0: 0.17 0.01 0.01 0.02 0.01
9.2: 0.11 0.00 0.01 0.01 0.01
9.4: 0.11 0.01 0.01 0.01 0.00
9.6: 0.08 0.00 0.00 0.01 0.00
9.8: 0.08 0.01 0.01 0.01 0.00
10.0: 0.12 0.01 0.01 0.01 0.00
10.2: 0.15 0.01 0.01 0.01 0.00
10.4: 0.25 0.01 0.03 0.01 0.01
10.6: 0.24 0.01 0.03 0.01 0.01
10.8: 0.24 0.01 0.02 0.01 0.01
11.0: 0.30 0.01 0.03 0.01 0.01
11.2: 0.27 0.01 0.03 0.01 0.02
11.4: 0.19 0.01 0.02 0.01 0.01
11.6: 0.21 0.00 0.03 0.01 0.01
11.8: 0.23 0.00 0.03 0.01 0.01
12.0: 0.23 0.00 0.03 0.00 0.01
12.2: 0.32 0.00 0.05 0.00 0.02
12.4: 0.35 0.00 0.06 0.01 0.02
12.6: 0.43 0.00 0.07 0.01 0.03
12.8: 0.55 0.00 0.09 0.01 0.04
13.0: 0.53 0.00 0.08 0.02 0.04
13.2: 0.58 0.00 0.08 0.02 0.05
13.4: 0.56 0.01 0.08 0.02 0.06

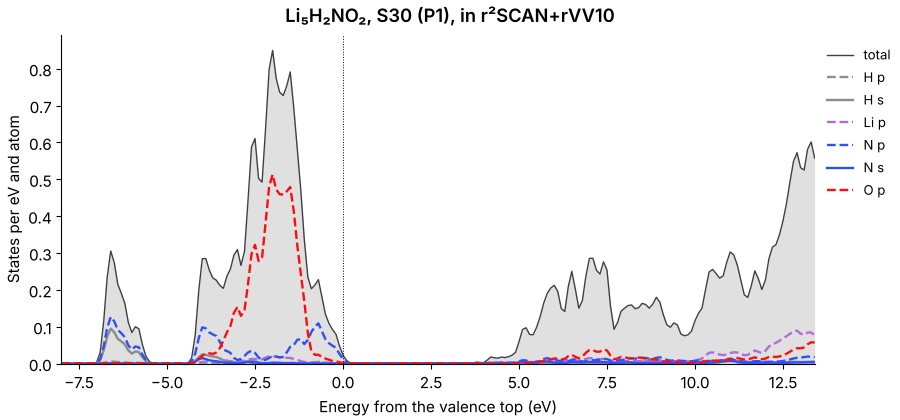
Density of states of S30, smeared by 0.1 eV. The gap on the k-mesh is 3.81 eV. The valence top has most weight on N p, and the conduction bottom on N p. No bands along a path were calculated for this cell of 40 atoms.

S42, an ordered state of polymorph S43, has 60 atoms in the cell that was calculated.
Relaxed:
P1; a 4.627, b 7.358, c 14.852, α 78.6, β 81.2, γ 72.2
Li 0.350 0.389 0.319
Li 0.724 0.265 0.692
Li 0.824 0.883 0.849
Li 0.387 0.445 0.162
Li 0.863 0.935 0.692
Li 0.657 0.216 0.848
Li 0.221 0.779 0.162
Li 0.170 0.726 0.318
Li 0.605 0.164 0.005
Li 0.105 0.164 0.005
Li 0.666 0.722 0.328
Li 0.992 0.550 0.845
Li 0.157 0.216 0.848
Li 0.719 0.777 0.165
Li 0.224 0.268 0.691
Li 0.047 0.605 0.682
Li 0.554 0.111 0.162
Li 0.490 0.059 0.319
Li 0.940 0.498 0.004
Li 0.439 0.497 0.005
Li 0.991 0.062 0.319
Li 0.363 0.938 0.691
Li 0.491 0.550 0.849
Li 0.054 0.112 0.162
Li 0.543 0.601 0.693
Li 0.324 0.883 0.848
Li 0.887 0.445 0.161
Li 0.850 0.392 0.319
Li 0.272 0.831 0.005
Li 0.772 0.830 0.007
H 0.615 0.771 0.562
H 0.459 0.248 0.444
H 0.560 0.518 0.562
H 0.100 0.556 0.448
H 0.913 0.209 0.567
H 0.851 0.456 0.441
H 0.255 0.078 0.567
H 0.411 0.912 0.441
H 0.305 0.415 0.569
H 0.155 0.809 0.449
H 0.862 0.872 0.570
H 0.802 0.119 0.443
N 0.994 0.527 0.400
N 0.069 0.129 0.611
N 0.293 0.870 0.400
N 0.421 0.457 0.611
N 0.644 0.199 0.399
N 0.719 0.801 0.611
O 0.965 0.024 0.927
O 0.747 0.305 0.084
O 0.531 0.585 0.242
O 0.517 0.076 0.771
O 0.299 0.357 0.926
O 0.080 0.638 0.084
O 0.858 0.919 0.242
O 0.854 0.409 0.769
O 0.631 0.690 0.926
O 0.412 0.971 0.084
O 0.196 0.252 0.240
O 0.181 0.743 0.769
Li has 4 N/O at 1.97–2.05 Å; H has 1 N at 1.02 Å.
By those neighbours, the Li polyhedra share corners and edges with one another and form sheets; the H atoms share N neighbours with one another and form isolated groups. All the bonds between cations and anions together form sheets.
Volume 7.83 Å³/atom. Energy +3.3 meV/atom above DFT's lowest, where the learned potential had +3.3 above its own lowest of these.
On the final k-mesh, 5×4×2, the largest force is 0.030 eV/Å.
The gap is 4.28 eV, and direct.
The valence top lies at k = (0.000, 0.000, 0.000) in the calculated cell's axes, and is 83% N p and 12% O p. Its inverse masses along x, y and z are 0.48, 0.89 and 0.07 per electron mass.
The conduction bottom lies at k = (0.000, 0.000, 0.000) in the calculated cell's axes, and is 35% N s, 32% N p, 17% H p, 8% Li s and 5% O s. Its inverse masses along x, y and z are 1.48, 1.60 and 0.38 per electron mass.
The relaxation and the bands in r²SCAN+rVV10 took 5074 s on 16 CPU cores (Intel(R) Xeon(R) Processor @ 2.80GHz).
In our DFT code, on that code's own k-mesh, r²SCAN without rVV10 gives a gap of 4.35 eV and the hybrid with 36.8% exact exchange 7.34 eV. That share is 1/ε∞, with ε∞ = 2.72 from r²SCAN's linear response for S1, since this one's own ε∞ wasn't calculated. Adding the shift gives 7.27 eV.

S43, an ordered state, has 60 atoms in the cell that was calculated.
Relaxed:
P-1; a 4.624, b 7.369, c 14.852, α 96.3, β 98.1, γ 107.9
Li 2i 0.211 0.224 0.187
Li 2i 0.430 0.104 0.814
Li 2i 0.179 0.720 0.657
Li 2i 0.321 0.280 0.344
Li 2i 0.291 0.774 0.814
Li 2i 0.346 0.053 0.657
Li 2i 0.488 0.614 0.344
Li 2i 0.391 0.561 0.188
Li 2i 0.249 0.000 0.500
Li 2i 0.885 0.558 0.179
Li 2i 0.015 0.388 0.659
Li 2i 0.846 0.054 0.657
Li 2i 0.930 0.106 0.815
Li 2i 0.918 0.334 0.501
Li 2i 0.418 0.333 0.500
H 2i 0.676 0.618 0.941
H 2i 0.988 0.080 0.063
H 2i 0.710 0.357 0.941
H 2i 0.359 0.043 0.939
H 2i 0.602 0.300 0.064
H 2i 0.026 0.735 0.063
N 2i 0.490 0.362 0.106
N 2i 0.159 0.967 0.894
N 2i 0.189 0.703 0.106
O 2i 0.965 0.860 0.578
O 2i 0.101 0.419 0.264
O 2i 0.561 0.913 0.735
O 2i 0.631 0.194 0.579
O 2i 0.701 0.473 0.421
O 2i 0.774 0.753 0.264
Li has 4 N/O at 1.97–2.05 Å; H has 1 N at 1.02 Å.
By those neighbours, the Li polyhedra share corners and edges with one another and form sheets; the H atoms share N neighbours with one another and form isolated groups. All the bonds between cations and anions together form sheets.
Volume 7.84 Å³/atom. Energy +3.5 meV/atom above DFT's lowest, where the learned potential had +3.3 above its own lowest of these.
On the final k-mesh, 5×4×2, the largest force is 0.037 eV/Å.
The gap is 4.20 eV, and direct.
The valence top lies at k = (0.000, 0.000, 0.000) in the calculated cell's axes, and is 84% N p and 11% O p. Its inverse masses along x, y and z are 0.50, 0.95 and 0.07 per electron mass.
The conduction bottom lies at k = (0.000, 0.000, 0.000) in the calculated cell's axes, and is 34% N s, 32% N p, 17% H p, 8% Li s and 4% O s. Its inverse masses along x, y and z are 1.46, 1.60 and 0.37 per electron mass.
The relaxation and the bands in r²SCAN+rVV10 took 3089 s on 16 CPU cores (AMD EPYC).
In our DFT code, on that code's own k-mesh, r²SCAN without rVV10 gives a gap of 4.27 eV and the hybrid with 36.8% exact exchange 7.25 eV. That share is 1/ε∞, with ε∞ = 2.72 from r²SCAN's linear response for S1, since this one's own ε∞ wasn't calculated. Adding the shift gives 7.18 eV.

S437, an ordered state, has 20 atoms in the cell that was calculated.
Relaxed:
P-1; a 4.672, b 4.712, c 7.807, α 74.5, β 79.9, γ 88.7
Li 2i 0.953 0.447 0.155
Li 2i 0.054 0.077 0.841
Li 2i 0.536 0.073 0.850
Li 2i 0.469 0.442 0.150
Li 2i 0.346 0.366 0.465
H 2i 0.976 0.136 0.381
H 2i 0.746 0.063 0.616
N 2i 0.821 0.871 0.690
O 2i 0.248 0.751 0.999
O 2i 0.656 0.619 0.298
Li has 3 or 4 N/O at 1.87–2.15 Å; H has 1 N at 1.02 Å.
By those neighbours, the Li polyhedra share corners and edges with one another and form a three-dimensional network; the H atoms share N neighbours with one another and form isolated groups. All the bonds between cations and anions together form a three-dimensional network.
Volume 8.15 Å³/atom. Energy +37.1 meV/atom above DFT's lowest, where the learned potential had +36.8 above its own lowest of these.
On the final k-mesh, 5×5×3, the largest force is 0.013 eV/Å.
The gap is 4.15 eV, and direct.
The valence top lies at Γ, and is 79% O p and 18% N p. Its inverse masses along x, y and z are 0.58, 0.77 and 0.29 per electron mass.
The conduction bottom lies at Γ, and is 28% N s, 19% N p, 15% O s, 13% Li s and 12% H p. Its inverse masses along x, y and z are 1.62, 1.65 and 1.10 per electron mass.
The relaxation and the bands in r²SCAN+rVV10 took 835 s on 16 CPU cores (AMD EPYC).
In our DFT code, on that code's own k-mesh, r²SCAN without rVV10 gives a gap of 4.23 eV and the hybrid with 36.8% exact exchange 7.25 eV. That share is 1/ε∞, with ε∞ = 2.72 from r²SCAN's linear response for S1, since this one's own ε∞ wasn't calculated. Adding the shift gives 7.17 eV.

S5, an ordered state, has 40 atoms in the cell that was calculated.
Its relaxation, from the learned potential's structure, with the volume in Å³/atom, the pressure in GPa, the largest force in eV/Å and the energy in meV/atom above the last step's:
7.952 +0.46 0.118 +0.24
7.793 +1.35 0.125 +0.55
7.920 +0.02 0.026 0.00
Relaxed:
P-1; a 4.635, b 4.638, c 14.796, α 94.2, β 92.8, γ 90.1
Li 2i 0.294 0.081 0.310
Li 2i 0.724 0.962 0.845
Li 2i 0.206 0.932 0.691
Li 2i 0.224 0.961 0.845
Li 2i 0.750 0.000 0.000
Li 2i 0.804 0.569 0.309
Li 2i 0.226 0.461 0.846
Li 2i 0.696 0.419 0.690
Li 2i 0.726 0.462 0.845
Li 2i 0.250 0.500 0.000
H 2i 0.813 0.763 0.567
H 2i 0.311 0.026 0.568
H 2i 0.447 0.733 0.432
H 2i 0.059 0.528 0.570
N 2i 0.562 0.842 0.389
N 2i 0.061 0.343 0.388
O 2i 0.488 0.231 0.923
O 2i 0.537 0.306 0.232
O 2i 0.988 0.731 0.923
O 2i 0.037 0.806 0.232
Li has 4 N/O at 1.98–2.04 Å; H has 1 N at 1.02 Å.
By those neighbours, the Li polyhedra share corners and edges with one another and form sheets; the H atoms share N neighbours with one another and form isolated groups. All the bonds between cations and anions together form sheets.

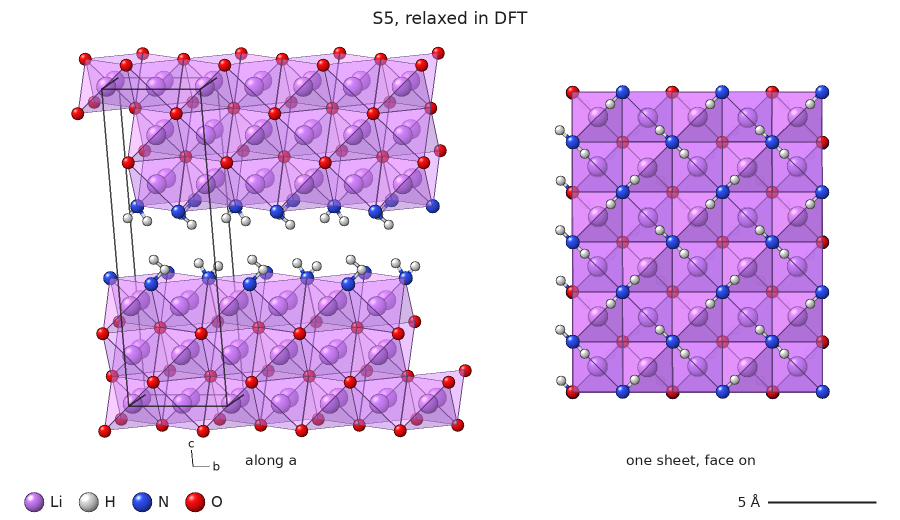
S5, relaxed in DFT, seen along a (left) and as one sheet, face on (right), with its conventional cell outlined. Polyhedra are drawn round Li.

Volume 7.92 Å³/atom. Energy +1.1 meV/atom above DFT's lowest, where the learned potential had +0.5 above its own lowest of these.
On the final k-mesh, 5×5×2, the largest force is 0.025 eV/Å.
The gap is 4.44 eV, and the smallest direct one 4.45 eV.
The valence top lies at k = (0.000, 0.000, 0.500) in the calculated cell's axes, and is 76% N p and 18% O p. Its inverse masses along x, y and z are 0.47, 0.50 and 0.15 per electron mass.
The conduction bottom lies at k = (0.000, 0.000, 0.000) in the calculated cell's axes, and is 34% N p, 34% N s, 17% H p, 7% Li s and 4% O s. Its inverse masses along x, y and z are 1.51, 1.51 and 0.27 per electron mass.
The relaxation and the bands in r²SCAN+rVV10 took 1438 s on 16 CPU cores (AMD EPYC).
In our DFT code, on that code's own k-mesh, r²SCAN without rVV10 gives a gap of 4.54 eV and the hybrid with 36.8% exact exchange 7.52 eV. That share is 1/ε∞, with ε∞ = 2.72 from r²SCAN's linear response for S1, since this one's own ε∞ wasn't calculated. Adding the shift gives 7.41 eV.
The density of states per eV and atom, smeared by 0.1 eV, against the energy in eV from the valence top. An orbital's share counts only what lies in the atoms' spheres. Energies with no states are left out. Columns: total, H s, Li p, N p, O p.
-6.2: 0.02 0.01 0.00 0.01 0.00
-6.0: 0.19 0.06 0.00 0.08 0.00
-5.8: 0.50 0.16 0.00 0.22 0.00
-5.6: 0.28 0.09 0.00 0.12 0.00
-5.4: 0.01 0.00 0.00 0.01 0.00
-3.6: 0.08 0.01 0.00 0.03 0.01
-3.4: 0.29 0.02 0.00 0.10 0.02
-3.2: 0.22 0.02 0.00 0.07 0.03
-3.0: 0.26 0.02 0.01 0.08 0.04
-2.8: 0.26 0.01 0.01 0.05 0.08
-2.6: 0.27 0.00 0.01 0.02 0.12
-2.4: 0.27 0.00 0.01 0.01 0.13
-2.2: 0.38 0.01 0.01 0.02 0.19
-2.0: 0.59 0.01 0.01 0.04 0.30
-1.8: 0.53 0.00 0.01 0.01 0.30
-1.6: 0.65 0.00 0.02 0.01 0.39
-1.4: 0.93 0.00 0.02 0.02 0.57
-1.2: 0.64 0.00 0.01 0.02 0.40
-1.0: 0.80 0.00 0.02 0.02 0.52
-0.8: 0.50 0.00 0.01 0.02 0.32
-0.6: 0.29 0.00 0.00 0.02 0.19
-0.4: 0.27 0.00 0.00 0.10 0.06
-0.2: 0.58 0.00 0.01 0.27 0.07
0.0: 0.18 0.00 0.00 0.08 0.02
4.4: 0.01 0.00 0.00 0.00 0.00
4.6: 0.01 0.00 0.00 0.00 0.00
4.8: 0.03 0.00 0.00 0.00 0.00
5.0: 0.02 0.00 0.00 0.00 0.00
5.2: 0.02 0.00 0.00 0.00 0.00
5.4: 0.01 0.00 0.00 0.00 0.00
5.6: 0.05 0.00 0.00 0.01 0.00
5.8: 0.09 0.00 0.00 0.01 0.00
6.0: 0.09 0.00 0.01 0.00 0.00
6.2: 0.12 0.00 0.01 0.01 0.01
6.4: 0.17 0.00 0.01 0.01 0.01
6.6: 0.24 0.00 0.01 0.01 0.01
6.8: 0.13 0.00 0.01 0.01 0.01
7.0: 0.20 0.00 0.01 0.01 0.02
7.2: 0.22 0.00 0.01 0.01 0.02
7.4: 0.15 0.00 0.01 0.01 0.02
7.6: 0.30 0.00 0.01 0.01 0.04
7.8: 0.28 0.00 0.01 0.01 0.04
8.0: 0.24 0.00 0.01 0.01 0.03
8.2: 0.17 0.00 0.01 0.01 0.03
8.4: 0.10 0.00 0.00 0.01 0.01
8.6: 0.14 0.00 0.01 0.01 0.01
8.8: 0.23 0.01 0.01 0.01 0.02
9.0: 0.24 0.01 0.01 0.02 0.02
9.2: 0.16 0.01 0.01 0.01 0.01
9.4: 0.10 0.00 0.01 0.01 0.01
9.6: 0.14 0.01 0.01 0.01 0.01
9.8: 0.16 0.01 0.01 0.01 0.01
10.0: 0.09 0.00 0.00 0.01 0.00
10.2: 0.12 0.01 0.01 0.01 0.00
10.4: 0.12 0.01 0.01 0.01 0.00
10.6: 0.11 0.01 0.01 0.01 0.00
10.8: 0.17 0.01 0.01 0.01 0.00
11.0: 0.27 0.01 0.02 0.02 0.01
11.2: 0.36 0.01 0.04 0.02 0.01
11.4: 0.32 0.01 0.04 0.01 0.01
11.6: 0.19 0.01 0.02 0.01 0.01
11.8: 0.15 0.01 0.02 0.01 0.01
12.0: 0.19 0.01 0.02 0.01 0.01
12.2: 0.18 0.00 0.02 0.01 0.01
12.4: 0.22 0.00 0.03 0.00 0.02
12.6: 0.24 0.00 0.04 0.00 0.02
12.8: 0.28 0.00 0.05 0.00 0.02
13.0: 0.32 0.00 0.06 0.00 0.02
13.2: 0.54 0.01 0.09 0.01 0.03
13.4: 0.52 0.00 0.08 0.01 0.03
13.6: 0.51 0.01 0.08 0.01 0.04
13.8: 0.49 0.00 0.07 0.01 0.05
14.0: 0.58 0.00 0.08 0.02 0.07

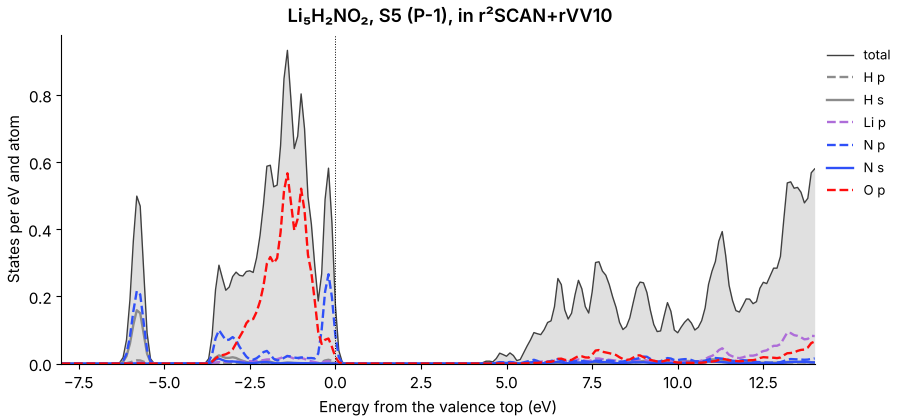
Density of states of S5, smeared by 0.1 eV. The gap on the k-mesh is 4.44 eV. The valence top has most weight on N p, and the conduction bottom on N p. No bands along a path were calculated for this cell of 40 atoms.

S92, an ordered state, has 20 atoms in the cell that was calculated.
Relaxed:
C2; a 16.833, b 3.216, c 5.870, α 90.0, β 106.2, γ 90.0
Li 4c 0.042 0.051 0.379
Li 4c 0.037 0.552 0.858
Li 4c 0.372 0.046 0.411
Li 4c 0.281 0.078 0.643
Li 4c 0.380 0.578 0.874
H 4c 0.288 0.915 0.047
H 4c 0.170 0.854 0.886
N 4c 0.337 0.085 0.027
O 4c 0.164 0.061 0.459
O 2b 0.000 0.553 0.500
O 2a 0.000 0.055 0.000
Li has 4 N/O at 1.89–2.19 Å; H has 1 N at 1.02 Å.
By those neighbours, the Li polyhedra share corners and edges with one another and form a three-dimensional network; the H atoms share N neighbours with one another and form isolated groups. All the bonds between cations and anions together form a three-dimensional network.
Volume 7.63 Å³/atom. Energy +10.1 meV/atom above DFT's lowest, where the learned potential had +12.4 above its own lowest of these.
On the final k-mesh, 7×4×3, the largest force is 0.017 eV/Å.
The gap is 4.87 eV, and direct.
The valence top lies at Γ, and is 55% O p and 42% N p. Its inverse masses along x, y and z are 0.35, 0.27 and 1.62 per electron mass.
The conduction bottom lies at Γ, and is 37% N s, 16% Li s, 15% O s, 14% N p and 13% H p. Its inverse masses along x, y and z are 1.29, 1.76 and 1.50 per electron mass.
The relaxation and the bands in r²SCAN+rVV10 took 811 s on 16 CPU cores (Intel(R) Xeon(R) Processor @ 2.80GHz).
In our DFT code, on that code's own k-mesh, r²SCAN without rVV10 gives a gap of 4.93 eV and the hybrid with 36.8% exact exchange 8.00 eV. That share is 1/ε∞, with ε∞ = 2.72 from r²SCAN's linear response for S1, since this one's own ε∞ wasn't calculated. Adding the shift gives 7.94 eV.
